# The electronic structure of Fe3Si4Se12F, state by state

The nominal charges in Fe3Si4Se12F are Fe +3, Si +4, Se -2 and F -1. A search with a learned interatomic potential found its low states, of which a few were chosen to stand for the rest. The states were relaxed in DFT (VASP 6.6.1, r²SCAN+rVV10, PAW, a cutoff of 600 eV, no spin-orbit coupling and no U), keeping their symmetry. They were picked by the potential's energies, as the lowest states of the close polymorphs and of some unlike ones, with samples of the orderings, so some low states are left out. The relaxations used a coarser k-mesh than the final energies and bands. Spins started parallel, so other magnetic orders weren't tried here. A structure is given by its space group, its conventional cell in Å and degrees, and one atom of each site, with its Wyckoff position and fractional coordinates. Wave vectors and meshes refer to the primitive cell that was calculated, which isn't always the one printed. An atom's neighbours are those within 1.2 times the distance of its nearest, with each distance scaled by the two atoms' covalent radii, and any within the sum of those radii.

F1-SQS, a special quasirandom structure of polymorph S1, has 40 atoms in the cell that was calculated.
Relaxed:
P1; a 7.052, b 7.156, c 22.578, α 93.6, β 90.9, γ 118.2
Fe 0.109 0.021 0.371
Fe 0.302 0.466 0.043
Fe 0.259 0.191 0.639
Fe 0.305 0.982 0.245
Fe 0.557 0.448 0.720
Fe 0.892 0.062 0.499
Si 0.180 0.217 0.927
Si 0.376 0.054 0.498
Si 0.630 0.060 0.383
Si 0.814 0.472 0.039
Si 0.625 0.141 0.639
Si 0.808 0.944 0.249
Si 0.677 0.212 0.925
Si 0.094 0.512 0.722
Se 0.131 0.096 0.019
Se 0.749 0.815 0.410
Se 0.380 0.585 0.781
Se 0.452 0.740 0.244
Se 0.629 0.446 0.611
Se 0.464 0.229 0.331
Se 0.359 0.078 0.870
Se 0.560 0.899 0.558
Se 0.234 0.273 0.460
Se 0.399 0.057 0.715
Se 0.354 0.576 0.945
Se 0.287 0.207 0.175
Se 0.636 0.112 0.021
Se 0.265 0.814 0.414
Se 0.900 0.625 0.773
Se 0.963 0.750 0.283
Se 0.953 0.224 0.324
Se 0.865 0.086 0.868
Se 0.073 0.917 0.556
Se 0.104 0.608 0.101
Se 0.748 0.296 0.468
Se 0.925 0.152 0.689
Se 0.852 0.574 0.944
Se 0.909 0.042 0.157
F 0.638 0.538 0.069
F 0.156 0.606 0.658
Fe has 3 to 6 Se at 2.34–2.53 Å (uncounted ones from 2.24, among them F); Si has 4 or 5 Se/F at 1.61–2.50 Å; Se–Se contacts of 2.36 Å.
By those neighbours, the Fe polyhedra share corners and edges with one another and form isolated groups; the Si polyhedra share corners and edges with one another and form isolated groups and chains. All the bonds between cations and anions together form chains.
Volume 25.02 Å³/atom. Energy +78.3 meV/atom above DFT's lowest, where the learned potential had +82.3 above its own lowest of these.
On the final k-mesh, 6×5×2, the largest force is 0.030 eV/Å.
It is a metal, with 0.130 states per eV and atom at the Fermi level (0.059 up and 0.071 down), whose weight in the atoms' spheres is 62% Fe d and 32% Se p.
The net moment's size is 21.96 μB for the 40 atoms, with Fe 1.51 to 3.60 and Se -0.08 to 0.24 in the atoms' spheres.
The relaxation and the bands in r²SCAN+rVV10 took 19330 s on 60 CPU cores (AMD EPYC), not counting earlier runs of it.

F3-1, one ordering of polymorph F3, has 20 atoms in the cell that was calculated.
Its relaxation, from the learned potential's structure, with the volume in Å³/atom, the pressure in GPa, the largest force in eV/Å and the energy in meV/atom above the last step's:
23.929 +0.69 0.588 +7.34
24.410 +0.37 0.590 +6.79
24.218 -0.17 0.309 +1.48
24.087 +0.04 0.363 +1.61
24.268 +0.04 0.163 +0.31
24.285 +0.04 0.099 +0.05
24.283 +0.03 0.076 +0.05
24.303 -0.01 0.077 +0.14
24.277 +0.06 0.033 0.00
24.306 +0.04 0.050 +0.01
24.325 +0.08 0.019 0.00
24.483 -0.06 0.054 +0.10
24.389 -0.01 0.014 0.00
Relaxed:
P1; a 3.502, b 12.089, c 12.844, α 114.9, β 97.8, γ 90.0
Fe 0.600 0.735 0.708
Fe 0.645 0.257 0.801
Fe 0.116 0.945 0.740
Si 0.355 0.095 0.223
Si 0.061 0.454 0.630
Si 0.387 0.888 0.288
Si 0.264 0.460 0.040
Se 0.298 0.889 0.108
Se 0.039 0.747 0.585
Se 0.499 0.435 0.506
Se 0.217 0.256 0.946
Se 0.139 0.643 0.785
Se 0.903 0.785 0.320
Se 0.579 0.035 0.667
Se 0.840 0.199 0.192
Se 0.679 0.938 0.867
Se 0.739 0.549 0.988
Se 0.444 0.093 0.401
Se 0.083 0.293 0.677
F 0.332 0.500 0.177
Fe has 5 Se at 2.37–2.55 Å; Si has 4 Se/F at 1.59–2.30 Å.
By those neighbours, the Fe polyhedra share corners and edges with one another and form chains; the Si polyhedra share corners and edges with one another and form chains. All the bonds between cations and anions together form chains and sheets.

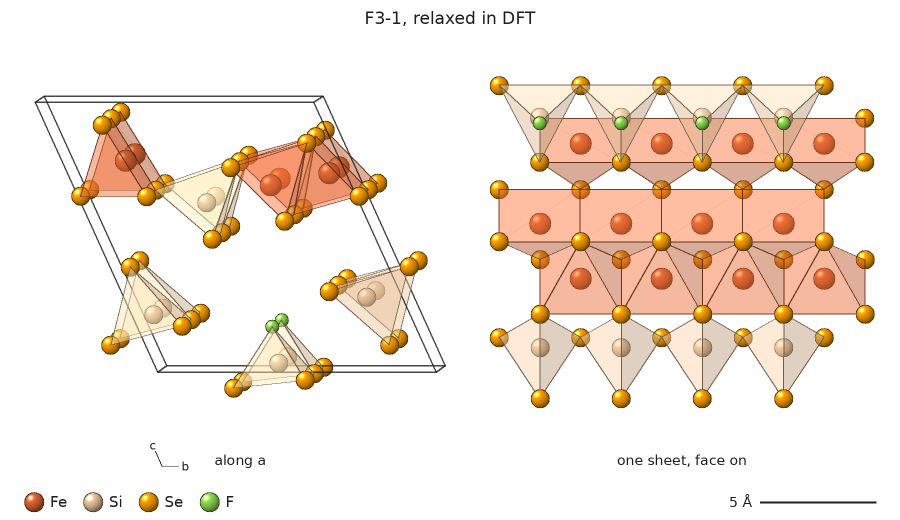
F3-1, relaxed in DFT, seen along a (left) and as one sheet, face on (right), with its conventional cell outlined. Polyhedra are drawn round Fe and Si.

Volume 24.39 Å³/atom. Energy +12.0 meV/atom above DFT's lowest, where the learned potential had +11.4 above its own lowest of these.
On the final k-mesh, 10×3×3, the largest force is 0.051 eV/Å.
It is a metal, with 0.242 states per eV and atom at the Fermi level (0.111 up and 0.131 down), whose weight in the atoms' spheres is 61% Fe d and 35% Se p.
The net moment's size is 9.40 μB for the 20 atoms, with Fe 2.64 to 3.36 and Se -0.06 to 0.07 in the atoms' spheres.
The relaxation and the bands in r²SCAN+rVV10 took 16016 s on 16 CPU cores (AMD EPYC).
The bands nearest the Fermi level, in eV from it, for the up spin:
Γ: -1.49 -1.33 -0.95 -0.78 -0.58 -0.40 -0.21 -0.01 0.38 0.41 1.14 1.54 1.72 1.94 1.97 2.27
X: -1.50 -1.23 -0.94 -0.73 -0.58 -0.33 -0.18 -0.01 0.16 0.38 1.12 1.53 1.75 1.91 1.97 2.26
Y: -2.13 -1.96 -1.74 -1.63 -1.41 -1.34 -0.80 -0.67 -0.60 -0.58 0.62 1.02 2.12 2.18 2.35 2.62
Z: -1.42 -1.31 -0.94 -0.82 -0.59 -0.59 -0.20 -0.02 0.39 0.40 1.14 1.54 1.76 1.92 1.96 2.23
R_2: -2.03 -1.94 -1.83 -1.60 -1.53 -1.32 -0.82 -0.79 -0.63 -0.48 0.66 1.02 2.11 2.27 2.49 2.52
T_2: -2.13 -1.96 -1.74 -1.63 -1.41 -1.35 -0.80 -0.67 -0.60 -0.58 0.62 1.02 2.12 2.18 2.35 2.62
U_2: -1.45 -1.18 -0.93 -0.77 -0.61 -0.59 -0.18 -0.03 0.18 0.39 1.12 1.54 1.78 1.92 1.96 2.24
V_2: -2.03 -1.94 -1.83 -1.60 -1.53 -1.33 -0.82 -0.78 -0.63 -0.48 0.66 1.03 2.12 2.26 2.48 2.52
0.5 of the way from Γ to X: -1.45 -1.32 -0.94 -0.77 -0.58 -0.36 -0.19 -0.01 0.29 0.38 1.13 1.53 1.74 1.94 1.95 2.27
0.5 of the way from Y to Γ: -1.89 -1.71 -1.59 -1.43 -1.35 -1.22 -1.02 -0.73 -0.51 0.11 0.18 0.50 2.59 2.92 3.21 3.27
0.5 of the way from Γ to Z: -1.45 -1.34 -0.95 -0.79 -0.59 -0.51 -0.20 -0.02 0.38 0.40 1.14 1.54 1.74 1.93 1.96 2.25
0.5 of the way from R_2 to Γ: -1.81 -1.76 -1.57 -1.45 -1.34 -1.18 -1.06 -0.73 -0.46 0.09 0.21 0.47 2.57 2.93 3.20 3.31
0.5 of the way from Γ to T_2: -1.89 -1.71 -1.59 -1.44 -1.35 -1.22 -1.02 -0.73 -0.51 0.11 0.18 0.51 2.58 2.92 3.21 3.27
0.5 of the way from U_2 to Γ: -1.48 -1.29 -0.94 -0.79 -0.58 -0.50 -0.19 -0.02 0.30 0.39 1.13 1.54 1.75 1.93 1.97 2.25
0.5 of the way from Γ to V_2: -1.82 -1.75 -1.57 -1.45 -1.34 -1.18 -1.06 -0.73 -0.46 0.09 0.21 0.47 2.57 2.93 3.20 3.31
The bands nearest the Fermi level, in eV from it, for the down spin:
Γ: -1.47 -1.40 -1.11 -0.89 -0.57 -0.47 -0.30 0.00 0.05 0.29 0.44 0.84 0.98 1.23 1.32 1.46
X: -1.47 -1.44 -1.17 -0.89 -0.58 -0.47 -0.33 0.00 0.04 0.29 0.43 0.92 1.06 1.23 1.30 1.34
Y: -2.11 -1.86 -1.81 -1.76 -1.57 -1.23 -0.76 -0.61 -0.16 0.80 0.95 0.96 1.26 1.28 1.40 1.43
Z: -1.47 -1.41 -1.13 -0.88 -0.58 -0.47 -0.31 -0.02 0.06 0.24 0.44 0.84 1.01 1.22 1.32 1.46
R_2: -2.15 -1.93 -1.84 -1.73 -1.57 -1.23 -0.80 -0.59 -0.11 0.80 0.94 0.96 1.21 1.29 1.35 1.42
T_2: -2.11 -1.86 -1.81 -1.76 -1.57 -1.23 -0.76 -0.61 -0.16 0.80 0.95 0.96 1.26 1.28 1.40 1.43
U_2: -1.50 -1.47 -1.19 -0.88 -0.58 -0.47 -0.31 -0.02 0.06 0.22 0.43 0.95 1.08 1.20 1.30 1.34
V_2: -2.15 -1.93 -1.84 -1.73 -1.56 -1.23 -0.80 -0.59 -0.11 0.80 0.94 0.96 1.21 1.29 1.35 1.42
0.5 of the way from Γ to X: -1.47 -1.40 -1.15 -0.89 -0.57 -0.47 -0.32 0.00 0.04 0.29 0.43 0.91 0.99 1.22 1.33 1.40
0.5 of the way from Y to Γ: -1.90 -1.81 -1.68 -1.53 -1.43 -1.30 -0.57 -0.42 -0.12 0.64 0.88 1.04 1.09 1.16 1.28 1.50
0.5 of the way from Γ to Z: -1.47 -1.40 -1.12 -0.88 -0.58 -0.47 -0.31 -0.01 0.06 0.26 0.44 0.84 1.00 1.22 1.32 1.46
0.5 of the way from R_2 to Γ: -1.87 -1.78 -1.70 -1.55 -1.43 -1.29 -0.62 -0.42 -0.10 0.64 0.87 1.04 1.05 1.18 1.31 1.47
0.5 of the way from Γ to T_2: -1.90 -1.81 -1.68 -1.53 -1.43 -1.30 -0.57 -0.42 -0.12 0.64 0.88 1.05 1.09 1.16 1.28 1.50
0.5 of the way from U_2 to Γ: -1.47 -1.43 -1.19 -0.88 -0.58 -0.47 -0.31 -0.01 0.05 0.25 0.43 0.92 1.00 1.21 1.33 1.39
0.5 of the way from Γ to V_2: -1.87 -1.78 -1.70 -1.55 -1.43 -1.29 -0.62 -0.42 -0.10 0.64 0.87 1.04 1.06 1.18 1.31 1.47
The density of states per eV and atom, smeared by 0.1 eV, against the energy in eV from the Fermi level. An orbital's share counts only what lies in the atoms' spheres. Energies with no states are left out. Columns: total, F p, Si s, Si p, Fe d, Se p, up, down.
-8.0: 0.14 0.00 0.03 0.00 0.00 0.03 0.07 0.07
-7.8: 0.27 0.00 0.06 0.00 0.00 0.05 0.15 0.12
-7.6: 0.26 0.01 0.06 0.01 0.00 0.05 0.11 0.15
-7.4: 0.21 0.04 0.03 0.01 0.00 0.04 0.11 0.11
-7.2: 0.27 0.05 0.03 0.01 0.00 0.04 0.14 0.13
-7.0: 0.30 0.14 0.01 0.01 0.00 0.03 0.16 0.15
-6.8: 0.39 0.24 0.00 0.02 0.00 0.02 0.19 0.19
-6.6: 0.33 0.20 0.01 0.01 0.00 0.02 0.16 0.17
-6.4: 0.12 0.06 0.00 0.01 0.00 0.01 0.07 0.05
-6.2: 0.18 0.04 0.01 0.01 0.01 0.04 0.10 0.08
-6.0: 0.17 0.01 0.00 0.01 0.02 0.04 0.13 0.04
-5.8: 0.44 0.00 0.00 0.03 0.04 0.13 0.30 0.14
-5.6: 0.54 0.01 0.00 0.03 0.06 0.16 0.32 0.22
-5.4: 0.47 0.01 0.00 0.03 0.04 0.14 0.24 0.23
-5.2: 0.62 0.01 0.00 0.04 0.05 0.19 0.29 0.33
-5.0: 0.68 0.01 0.00 0.04 0.09 0.20 0.38 0.30
-4.8: 0.76 0.01 0.00 0.04 0.16 0.21 0.49 0.27
-4.6: 0.91 0.01 0.00 0.04 0.25 0.24 0.63 0.28
-4.4: 0.84 0.01 0.00 0.04 0.23 0.23 0.57 0.28
-4.2: 0.86 0.01 0.01 0.03 0.23 0.23 0.55 0.31
-4.0: 0.88 0.01 0.00 0.04 0.21 0.26 0.52 0.36
-3.8: 0.93 0.01 0.00 0.04 0.22 0.28 0.54 0.39
-3.6: 0.80 0.01 0.00 0.03 0.20 0.24 0.43 0.37
-3.4: 0.87 0.01 0.00 0.04 0.24 0.26 0.51 0.36
-3.2: 0.90 0.01 0.00 0.03 0.24 0.28 0.49 0.41
-3.0: 0.94 0.01 0.00 0.03 0.24 0.31 0.48 0.46
-2.8: 0.92 0.00 0.00 0.02 0.23 0.31 0.49 0.43
-2.6: 0.74 0.00 0.00 0.02 0.14 0.28 0.34 0.41
-2.4: 0.58 0.00 0.00 0.01 0.09 0.23 0.29 0.29
-2.2: 0.65 0.00 0.00 0.01 0.09 0.27 0.37 0.28
-2.0: 0.64 0.00 0.00 0.01 0.09 0.27 0.31 0.34
-1.8: 0.74 0.00 0.00 0.01 0.09 0.32 0.30 0.43
-1.6: 0.80 0.00 0.00 0.00 0.08 0.37 0.41 0.40
-1.4: 0.68 0.00 0.00 0.00 0.08 0.31 0.36 0.32
-1.2: 0.41 0.00 0.00 0.00 0.05 0.19 0.22 0.19
-1.0: 0.29 0.00 0.00 0.00 0.04 0.13 0.20 0.09
-0.8: 0.34 0.00 0.00 0.00 0.10 0.12 0.24 0.10
-0.6: 0.51 0.00 0.00 0.00 0.22 0.14 0.26 0.25
-0.4: 0.42 0.00 0.00 0.00 0.15 0.14 0.23 0.19
-0.2: 0.25 0.00 0.00 0.00 0.14 0.05 0.08 0.17
0.0: 0.26 0.00 0.00 0.00 0.12 0.07 0.12 0.14
0.2: 0.18 0.00 0.00 0.00 0.06 0.06 0.15 0.03
0.4: 0.19 0.00 0.00 0.00 0.07 0.06 0.15 0.04
0.6: 0.29 0.00 0.00 0.00 0.15 0.06 0.14 0.16
0.8: 0.39 0.00 0.00 0.00 0.26 0.04 0.07 0.32
1.0: 0.43 0.00 0.00 0.00 0.28 0.06 0.08 0.35
1.2: 0.45 0.00 0.00 0.00 0.30 0.06 0.04 0.41
1.4: 0.35 0.00 0.00 0.00 0.24 0.04 0.01 0.34
1.6: 0.39 0.00 0.01 0.00 0.24 0.05 0.02 0.37
1.8: 0.34 0.00 0.01 0.01 0.16 0.04 0.03 0.31
2.0: 0.38 0.00 0.02 0.01 0.16 0.06 0.06 0.32
2.2: 0.42 0.00 0.03 0.01 0.13 0.08 0.12 0.30
2.4: 0.42 0.00 0.04 0.01 0.08 0.09 0.17 0.25
2.6: 0.48 0.00 0.05 0.02 0.05 0.11 0.23 0.25
2.8: 0.43 0.00 0.04 0.03 0.03 0.08 0.22 0.21
3.0: 0.39 0.00 0.03 0.03 0.02 0.08 0.19 0.20
3.2: 0.35 0.00 0.02 0.02 0.02 0.07 0.19 0.16
3.4: 0.44 0.00 0.02 0.04 0.02 0.08 0.20 0.24
3.6: 0.49 0.00 0.02 0.05 0.01 0.09 0.27 0.22
3.8: 0.44 0.01 0.02 0.04 0.01 0.07 0.22 0.22
4.0: 0.51 0.01 0.01 0.05 0.01 0.08 0.21 0.30
4.2: 0.53 0.00 0.01 0.06 0.01 0.09 0.29 0.25
4.4: 0.56 0.00 0.01 0.07 0.01 0.09 0.29 0.27
4.6: 0.41 0.00 0.00 0.06 0.01 0.06 0.20 0.21
4.8: 0.40 0.00 0.00 0.06 0.00 0.06 0.23 0.18
5.0: 0.54 0.00 0.00 0.08 0.01 0.08 0.27 0.27
5.2: 0.47 0.00 0.00 0.06 0.01 0.07 0.24 0.23
5.4: 0.56 0.00 0.01 0.07 0.01 0.08 0.30 0.25
5.6: 0.53 0.00 0.00 0.06 0.01 0.08 0.27 0.27
5.8: 0.36 0.00 0.00 0.03 0.01 0.05 0.17 0.19

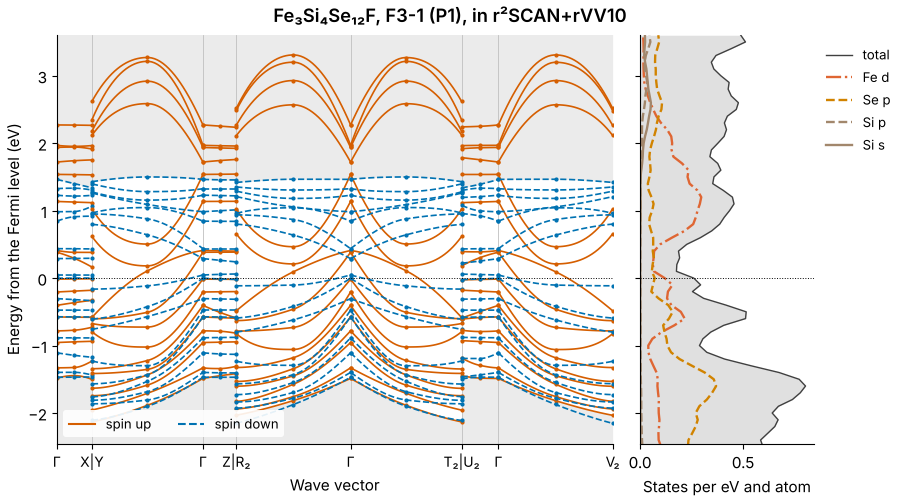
Bands and density of states of F3-1, in its cell of 20 atoms. It is a metal. Dots are calculated levels and lines join them in order of energy; only 16 bands round the Fermi level were kept for each spin, and any others lie in the grey areas.

S1, an ordered state, has 20 atoms in the cell that was calculated.
Its relaxation, from the learned potential's structure, with the volume in Å³/atom, the pressure in GPa, the largest force in eV/Å and the energy in meV/atom above the last step's:
23.381 +0.47 0.475 +2.66
23.851 +0.06 0.451 +2.62
23.758 +0.31 0.370 +1.89
23.620 -0.10 0.304 +1.23
23.599 +0.03 0.089 +0.16
23.644 +0.12 0.055 +0.05
23.631 +0.08 0.023 +0.01
23.644 +0.07 0.027 +0.01
23.669 +0.13 0.014 +0.01
23.774 -0.02 0.026 +0.05
23.710 -0.04 0.006 +0.01
23.682 +0.01 0.014 0.00
Relaxed:
P1; a 3.500, b 6.078, c 22.279, α 91.9, β 90.1, γ 90.0
Fe 0.151 0.041 0.381
Fe 0.151 0.141 0.636
Fe 0.651 0.063 0.485
Si 0.139 0.429 0.042
Si 0.647 0.963 0.243
Si 0.138 0.176 0.928
Si 0.650 0.611 0.708
Se 0.137 0.058 0.024
Se 0.651 0.787 0.407
Se 0.151 0.503 0.767
Se 0.147 0.722 0.245
Se 0.651 0.436 0.616
Se 0.650 0.225 0.317
Se 0.637 0.052 0.870
Se 0.151 0.903 0.547
Se 0.639 0.556 0.100
Se 0.152 0.318 0.461
Se 0.651 0.984 0.704
Se 0.139 0.546 0.946
F 0.646 0.086 0.181
Fe has 5 Se at 2.38–2.56 Å; Si has 4 Se/F at 1.60–2.30 Å.
By those neighbours, the Fe polyhedra share corners and edges with one another and form chains; the Si polyhedra share corners and edges with one another and form chains. All the bonds between cations and anions together form chains and sheets.

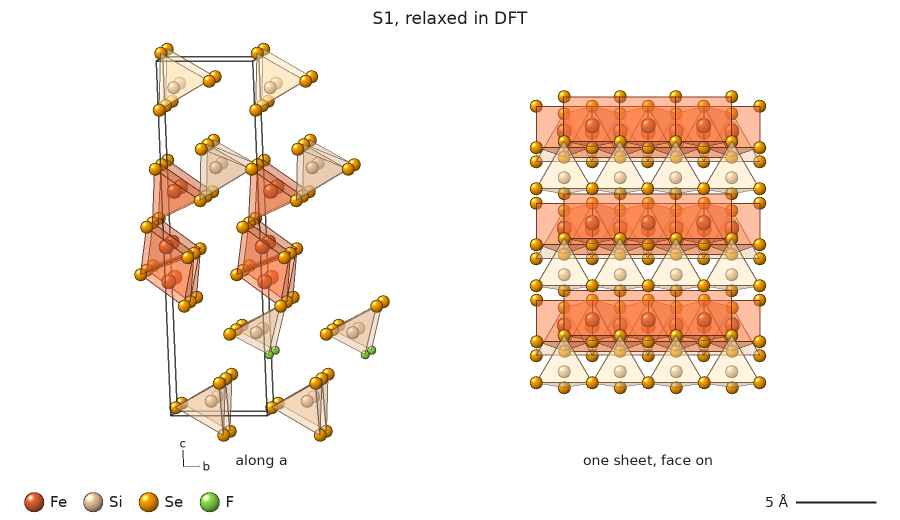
S1, relaxed in DFT, seen along a (left) and as one sheet, face on (right), with its conventional cell outlined. Polyhedra are drawn round Fe and Si.

Volume 23.68 Å³/atom. Energy 0.0 meV/atom above DFT's lowest, where the learned potential had 0.0 above its own lowest of these.
On the final k-mesh, 10×6×2, the largest force is 0.068 eV/Å.
It is a metal, with 0.291 states per eV and atom at the Fermi level (0.159 up and 0.132 down), whose weight in the atoms' spheres is 58% Fe d and 37% Se p.
The net moment's size is 10.01 μB for the 20 atoms, with Fe 2.69 to 3.48 and Se -0.04 to 0.13 in the atoms' spheres.
The relaxation and the bands in r²SCAN+rVV10 took 12727 s on 16 CPU cores (AMD EPYC).
The bands nearest the Fermi level, in eV from it, for the up spin:
Γ: -1.61 -1.50 -1.48 -1.23 -0.90 -0.78 -0.63 -0.13 0.07 0.07 0.32 0.38 1.05 1.56 1.70 1.98
X: -2.64 -2.30 -2.29 -2.02 -1.95 -1.66 -1.60 -1.56 -1.31 -0.80 -0.72 -0.56 0.20 0.82 2.15 2.39
Y: -1.61 -1.50 -1.50 -1.21 -0.90 -0.79 -0.63 -0.13 0.05 0.07 0.32 0.38 1.05 1.56 1.71 1.98
Z: -1.63 -1.56 -1.34 -1.33 -1.11 -0.83 -0.73 -0.62 -0.19 -0.17 0.06 0.37 0.89 1.40 1.69 1.70
R_2: -2.60 -2.31 -2.26 -1.83 -1.74 -1.65 -1.34 -1.14 -0.96 -0.70 -0.68 -0.38 0.51 1.05 1.85 2.24
T_2: -1.60 -1.56 -1.34 -1.34 -1.11 -0.83 -0.72 -0.62 -0.19 -0.17 0.06 0.37 0.89 1.40 1.69 1.70
U_2: -2.57 -2.29 -2.28 -1.85 -1.70 -1.69 -1.33 -1.14 -0.95 -0.70 -0.68 -0.38 0.51 1.05 1.85 2.24
V_2: -2.63 -2.30 -2.29 -2.02 -1.95 -1.67 -1.60 -1.56 -1.32 -0.80 -0.71 -0.56 0.20 0.82 2.15 2.39
0.1 of the way from Γ to X: -1.68 -1.59 -1.45 -1.20 -1.02 -0.79 -0.74 -0.25 -0.04 0.10 0.25 0.30 0.94 1.42 1.93 2.21
0.2 of the way from Γ to X: -1.77 -1.59 -1.50 -1.29 -1.16 -1.02 -0.86 -0.49 -0.32 -0.09 0.14 0.20 0.68 1.10 2.49 2.70
0.3 of the way from Γ to X: -1.79 -1.69 -1.60 -1.44 -1.35 -1.20 -1.05 -0.70 -0.68 -0.43 -0.12 0.19 0.36 0.86 2.88 3.06
0.4 of the way from Γ to X: -1.91 -1.85 -1.67 -1.64 -1.59 -1.33 -1.18 -1.07 -0.93 -0.62 -0.42 -0.01 0.15 0.82 2.81 3.13
0.5 of the way from Γ to X: -2.05 -1.97 -1.90 -1.86 -1.65 -1.47 -1.28 -1.20 -1.12 -0.81 -0.60 -0.22 0.05 0.86 2.65 2.82
0.6 of the way from Γ to X: -2.30 -2.23 -2.10 -1.85 -1.69 -1.58 -1.38 -1.32 -1.11 -0.91 -0.78 -0.24 -0.06 0.91 2.46 2.60
0.7 of the way from Γ to X: -2.52 -2.43 -2.17 -1.91 -1.73 -1.64 -1.50 -1.40 -1.03 -0.97 -0.85 -0.30 -0.06 0.92 2.31 2.44
0.8 of the way from Γ to X: -2.67 -2.46 -2.22 -1.97 -1.78 -1.70 -1.56 -1.47 -1.13 -0.94 -0.78 -0.43 0.05 0.90 2.22 2.35
0.9 of the way from Γ to X: -2.65 -2.37 -2.26 -2.01 -1.89 -1.68 -1.59 -1.53 -1.26 -0.85 -0.72 -0.53 0.16 0.85 2.17 2.35
0.1 of the way from Y to Γ: -1.61 -1.50 -1.50 -1.21 -0.90 -0.79 -0.63 -0.13 0.05 0.07 0.32 0.38 1.05 1.56 1.71 1.98
0.2 of the way from Y to Γ: -1.61 -1.50 -1.50 -1.21 -0.90 -0.79 -0.63 -0.13 0.05 0.07 0.32 0.38 1.05 1.56 1.71 1.98
0.3 of the way from Y to Γ: -1.62 -1.50 -1.50 -1.22 -0.90 -0.79 -0.63 -0.13 0.05 0.07 0.32 0.38 1.05 1.56 1.71 1.98
0.4 of the way from Y to Γ: -1.62 -1.50 -1.49 -1.22 -0.90 -0.78 -0.63 -0.13 0.05 0.07 0.32 0.38 1.05 1.56 1.71 1.98
0.5 of the way from Y to Γ: -1.62 -1.50 -1.49 -1.22 -0.90 -0.78 -0.63 -0.13 0.06 0.07 0.32 0.38 1.05 1.56 1.70 1.98
0.6 of the way from Y to Γ: -1.62 -1.50 -1.49 -1.22 -0.90 -0.78 -0.63 -0.13 0.06 0.07 0.32 0.38 1.05 1.56 1.70 1.98
0.7 of the way from Y to Γ: -1.61 -1.50 -1.48 -1.23 -0.90 -0.78 -0.63 -0.13 0.06 0.07 0.32 0.38 1.05 1.56 1.70 1.98
0.8 of the way from Y to Γ: -1.61 -1.50 -1.48 -1.23 -0.90 -0.78 -0.63 -0.13 0.06 0.07 0.32 0.38 1.05 1.56 1.70 1.98
0.9 of the way from Y to Γ: -1.61 -1.50 -1.48 -1.23 -0.90 -0.78 -0.63 -0.13 0.07 0.07 0.32 0.38 1.05 1.56 1.70 1.98
0.1 of the way from Γ to Z: -1.61 -1.50 -1.50 -1.23 -0.90 -0.79 -0.63 -0.14 0.06 0.07 0.29 0.37 1.04 1.56 1.70 1.99
0.2 of the way from Γ to Z: -1.64 -1.51 -1.49 -1.25 -0.89 -0.80 -0.63 -0.14 0.05 0.08 0.23 0.35 1.03 1.55 1.72 1.99
0.3 of the way from Γ to Z: -1.69 -1.50 -1.47 -1.29 -0.89 -0.81 -0.63 -0.14 0.02 0.03 0.20 0.31 1.02 1.53 1.74 1.99
0.4 of the way from Γ to Z: -1.73 -1.49 -1.45 -1.33 -0.88 -0.81 -0.63 -0.15 -0.09 -0.01 0.22 0.27 1.00 1.50 1.75 1.98
0.5 of the way from Γ to Z: -1.73 -1.51 -1.43 -1.36 -0.87 -0.83 -0.63 -0.23 -0.16 -0.05 0.21 0.25 0.97 1.48 1.75 1.96
0.6 of the way from Γ to Z: -1.71 -1.54 -1.40 -1.36 -0.86 -0.86 -0.63 -0.37 -0.17 -0.09 0.17 0.29 0.95 1.46 1.74 1.92
0.7 of the way from Γ to Z: -1.67 -1.55 -1.38 -1.37 -0.93 -0.84 -0.63 -0.50 -0.17 -0.12 0.12 0.32 0.93 1.43 1.73 1.86
0.8 of the way from Γ to Z: -1.64 -1.54 -1.38 -1.36 -1.01 -0.84 -0.62 -0.61 -0.18 -0.14 0.09 0.34 0.91 1.42 1.71 1.79
0.9 of the way from Γ to Z: -1.63 -1.54 -1.35 -1.35 -1.08 -0.83 -0.69 -0.62 -0.19 -0.16 0.07 0.36 0.89 1.41 1.69 1.73
0.1 of the way from R_2 to Γ: -2.59 -2.28 -2.23 -1.88 -1.72 -1.66 -1.34 -1.18 -1.01 -0.79 -0.55 -0.36 0.45 1.05 1.85 2.29
0.2 of the way from R_2 to Γ: -2.51 -2.28 -2.16 -1.92 -1.75 -1.65 -1.35 -1.28 -1.08 -0.85 -0.44 -0.29 0.30 1.01 1.86 2.30
0.3 of the way from R_2 to Γ: -2.39 -2.27 -2.15 -1.89 -1.75 -1.63 -1.42 -1.34 -1.10 -0.89 -0.46 -0.17 0.11 0.95 1.95 2.38
0.4 of the way from R_2 to Γ: -2.29 -2.17 -2.11 -1.82 -1.68 -1.60 -1.47 -1.38 -1.06 -0.88 -0.52 -0.14 0.02 0.88 2.11 2.56
0.5 of the way from R_2 to Γ: -2.14 -2.05 -1.92 -1.70 -1.57 -1.54 -1.41 -1.35 -1.05 -0.86 -0.48 -0.19 0.11 0.82 2.32 2.83
0.6 of the way from R_2 to Γ: -1.97 -1.89 -1.70 -1.61 -1.50 -1.40 -1.18 -1.14 -0.99 -0.74 -0.40 -0.03 0.19 0.79 2.54 3.13
0.7 of the way from R_2 to Γ: -1.92 -1.73 -1.59 -1.47 -1.33 -1.25 -1.01 -0.76 -0.73 -0.49 -0.21 0.20 0.35 0.85 2.70 3.14
0.8 of the way from R_2 to Γ: -1.82 -1.65 -1.50 -1.30 -1.17 -1.02 -0.86 -0.50 -0.34 -0.12 0.09 0.19 0.67 1.10 2.50 2.68
0.9 of the way from R_2 to Γ: -1.67 -1.60 -1.46 -1.21 -1.02 -0.80 -0.74 -0.25 -0.04 0.10 0.23 0.28 0.93 1.42 1.93 2.21
0.1 of the way from Γ to T_2: -1.61 -1.50 -1.50 -1.23 -0.90 -0.79 -0.63 -0.14 0.06 0.07 0.29 0.37 1.04 1.56 1.70 1.99
0.2 of the way from Γ to T_2: -1.65 -1.50 -1.49 -1.25 -0.89 -0.80 -0.63 -0.14 0.05 0.08 0.23 0.35 1.03 1.55 1.72 1.99
0.3 of the way from Γ to T_2: -1.70 -1.49 -1.47 -1.29 -0.89 -0.81 -0.63 -0.14 0.02 0.03 0.20 0.31 1.02 1.53 1.74 1.99
0.4 of the way from Γ to T_2: -1.73 -1.50 -1.45 -1.33 -0.88 -0.81 -0.63 -0.15 -0.09 -0.01 0.22 0.27 1.00 1.50 1.75 1.98
0.5 of the way from Γ to T_2: -1.72 -1.54 -1.43 -1.35 -0.87 -0.82 -0.63 -0.23 -0.16 -0.05 0.21 0.25 0.97 1.48 1.75 1.96
0.6 of the way from Γ to T_2: -1.68 -1.57 -1.40 -1.36 -0.86 -0.86 -0.63 -0.37 -0.17 -0.09 0.17 0.29 0.95 1.46 1.74 1.92
0.7 of the way from Γ to T_2: -1.63 -1.57 -1.38 -1.37 -0.92 -0.85 -0.63 -0.50 -0.18 -0.12 0.12 0.32 0.93 1.43 1.72 1.86
0.8 of the way from Γ to T_2: -1.61 -1.54 -1.39 -1.36 -1.00 -0.84 -0.62 -0.61 -0.18 -0.14 0.09 0.35 0.91 1.42 1.70 1.79
0.9 of the way from Γ to T_2: -1.61 -1.53 -1.37 -1.35 -1.07 -0.83 -0.69 -0.62 -0.19 -0.16 0.07 0.36 0.89 1.41 1.69 1.73
0.1 of the way from U_2 to Γ: -2.56 -2.33 -2.20 -1.88 -1.70 -1.69 -1.34 -1.18 -1.00 -0.79 -0.55 -0.36 0.45 1.05 1.84 2.29
0.2 of the way from U_2 to Γ: -2.48 -2.36 -2.10 -1.90 -1.75 -1.67 -1.36 -1.27 -1.08 -0.85 -0.44 -0.30 0.30 1.01 1.86 2.30
0.3 of the way from U_2 to Γ: -2.37 -2.32 -2.07 -1.88 -1.78 -1.64 -1.43 -1.33 -1.10 -0.89 -0.46 -0.17 0.11 0.95 1.95 2.38
0.4 of the way from U_2 to Γ: -2.27 -2.16 -2.07 -1.80 -1.72 -1.60 -1.48 -1.38 -1.06 -0.89 -0.52 -0.14 0.02 0.88 2.11 2.56
0.5 of the way from U_2 to Γ: -2.12 -2.04 -1.92 -1.67 -1.60 -1.54 -1.42 -1.34 -1.05 -0.86 -0.48 -0.19 0.11 0.82 2.32 2.83
0.6 of the way from U_2 to Γ: -1.97 -1.86 -1.72 -1.58 -1.53 -1.40 -1.19 -1.14 -0.99 -0.74 -0.40 -0.03 0.19 0.79 2.54 3.13
0.7 of the way from U_2 to Γ: -1.94 -1.69 -1.60 -1.48 -1.34 -1.24 -1.02 -0.75 -0.73 -0.49 -0.21 0.20 0.35 0.85 2.70 3.14
0.8 of the way from U_2 to Γ: -1.82 -1.64 -1.51 -1.30 -1.17 -1.02 -0.86 -0.50 -0.34 -0.12 0.09 0.19 0.67 1.10 2.50 2.68
0.9 of the way from U_2 to Γ: -1.67 -1.60 -1.46 -1.21 -1.02 -0.80 -0.74 -0.25 -0.04 0.10 0.23 0.28 0.93 1.42 1.93 2.21
0.1 of the way from Γ to V_2: -1.68 -1.60 -1.45 -1.20 -1.02 -0.79 -0.74 -0.25 -0.04 0.10 0.25 0.30 0.94 1.42 1.93 2.21
0.2 of the way from Γ to V_2: -1.76 -1.60 -1.50 -1.29 -1.16 -1.02 -0.86 -0.49 -0.32 -0.09 0.14 0.20 0.68 1.10 2.49 2.70
0.3 of the way from Γ to V_2: -1.80 -1.69 -1.60 -1.44 -1.35 -1.20 -1.05 -0.70 -0.68 -0.43 -0.12 0.19 0.36 0.86 2.87 3.07
0.4 of the way from Γ to V_2: -1.90 -1.79 -1.67 -1.63 -1.58 -1.36 -1.17 -1.07 -0.92 -0.62 -0.42 -0.01 0.15 0.82 2.81 3.13
0.5 of the way from Γ to V_2: -2.03 -1.98 -1.90 -1.80 -1.65 -1.50 -1.28 -1.19 -1.12 -0.81 -0.60 -0.22 0.05 0.86 2.66 2.82
0.6 of the way from Γ to V_2: -2.30 -2.22 -2.13 -1.80 -1.69 -1.62 -1.37 -1.32 -1.11 -0.91 -0.78 -0.24 -0.07 0.91 2.47 2.59
0.7 of the way from Γ to V_2: -2.51 -2.43 -2.19 -1.89 -1.71 -1.66 -1.51 -1.40 -1.03 -0.97 -0.85 -0.30 -0.06 0.92 2.31 2.43
0.8 of the way from Γ to V_2: -2.66 -2.46 -2.23 -1.97 -1.78 -1.69 -1.58 -1.46 -1.12 -0.94 -0.78 -0.43 0.05 0.90 2.22 2.34
0.9 of the way from Γ to V_2: -2.64 -2.38 -2.26 -2.01 -1.89 -1.68 -1.59 -1.52 -1.26 -0.85 -0.72 -0.52 0.15 0.85 2.17 2.35
The bands nearest the Fermi level, in eV from it, for the down spin:
Γ: -1.52 -1.38 -1.29 -1.24 -1.11 -0.63 -0.38 -0.21 0.07 0.29 0.40 0.51 0.76 0.98 1.21 1.48
X: -2.30 -2.10 -2.06 -1.87 -1.79 -1.64 -1.55 -0.73 -0.55 -0.08 0.71 0.94 1.02 1.10 1.37 1.42
Y: -1.52 -1.36 -1.29 -1.24 -1.11 -0.63 -0.38 -0.21 0.07 0.29 0.40 0.51 0.77 0.98 1.20 1.48
Z: -1.51 -1.29 -1.26 -1.24 -1.09 -0.62 -0.38 -0.20 -0.17 0.14 0.31 0.50 0.76 0.92 1.17 1.26
R_2: -2.19 -1.99 -1.98 -1.71 -1.69 -1.65 -1.11 -0.77 -0.65 -0.26 0.67 1.01 1.08 1.16 1.44 1.46
T_2: -1.51 -1.29 -1.26 -1.24 -1.09 -0.62 -0.38 -0.20 -0.17 0.14 0.31 0.50 0.76 0.92 1.17 1.26
U_2: -2.18 -2.00 -1.99 -1.71 -1.69 -1.65 -1.11 -0.77 -0.65 -0.26 0.67 1.01 1.08 1.16 1.44 1.46
V_2: -2.29 -2.10 -2.06 -1.88 -1.78 -1.64 -1.55 -0.73 -0.55 -0.08 0.71 0.94 1.02 1.10 1.37 1.42
0.1 of the way from Γ to X: -1.53 -1.41 -1.37 -1.35 -1.11 -0.74 -0.40 -0.21 -0.04 0.20 0.44 0.65 0.79 0.96 1.19 1.47
0.2 of the way from Γ to X: -1.63 -1.55 -1.48 -1.40 -1.16 -1.01 -0.45 -0.32 -0.23 0.09 0.55 0.77 0.89 0.91 1.19 1.46
0.3 of the way from Γ to X: -1.80 -1.59 -1.49 -1.46 -1.35 -1.21 -0.70 -0.50 -0.26 0.04 0.63 0.81 0.85 1.02 1.21 1.41
0.4 of the way from Γ to X: -1.86 -1.66 -1.60 -1.53 -1.52 -1.35 -1.06 -0.55 -0.31 0.02 0.65 0.83 0.85 1.06 1.20 1.32
0.5 of the way from Γ to X: -1.93 -1.90 -1.79 -1.60 -1.57 -1.47 -1.25 -0.58 -0.37 0.02 0.64 0.85 0.87 1.07 1.21 1.25
0.6 of the way from Γ to X: -2.24 -2.02 -1.92 -1.65 -1.61 -1.56 -1.34 -0.60 -0.44 0.02 0.63 0.86 0.89 1.09 1.23 1.25
0.7 of the way from Γ to X: -2.31 -2.16 -1.96 -1.74 -1.66 -1.59 -1.40 -0.62 -0.51 0.00 0.64 0.86 0.94 1.12 1.24 1.31
0.8 of the way from Γ to X: -2.27 -2.21 -1.97 -1.83 -1.72 -1.61 -1.47 -0.66 -0.54 -0.03 0.66 0.89 1.00 1.11 1.28 1.36
0.9 of the way from Γ to X: -2.29 -2.15 -2.00 -1.88 -1.77 -1.63 -1.53 -0.71 -0.55 -0.07 0.69 0.92 1.03 1.10 1.34 1.40
0.1 of the way from Y to Γ: -1.52 -1.36 -1.29 -1.24 -1.11 -0.63 -0.38 -0.21 0.07 0.29 0.40 0.51 0.77 0.98 1.20 1.48
0.2 of the way from Y to Γ: -1.52 -1.36 -1.29 -1.24 -1.11 -0.63 -0.38 -0.21 0.07 0.29 0.40 0.51 0.76 0.98 1.20 1.48
0.3 of the way from Y to Γ: -1.52 -1.36 -1.29 -1.24 -1.11 -0.63 -0.38 -0.21 0.07 0.29 0.40 0.51 0.76 0.98 1.20 1.48
0.4 of the way from Y to Γ: -1.52 -1.36 -1.29 -1.24 -1.11 -0.63 -0.38 -0.21 0.07 0.29 0.40 0.51 0.76 0.98 1.20 1.48
0.5 of the way from Y to Γ: -1.52 -1.37 -1.29 -1.24 -1.11 -0.63 -0.38 -0.21 0.07 0.29 0.40 0.51 0.76 0.98 1.20 1.48
0.6 of the way from Y to Γ: -1.52 -1.37 -1.29 -1.24 -1.11 -0.63 -0.38 -0.21 0.07 0.29 0.40 0.51 0.76 0.98 1.20 1.48
0.7 of the way from Y to Γ: -1.52 -1.37 -1.29 -1.24 -1.11 -0.63 -0.38 -0.21 0.07 0.29 0.40 0.51 0.76 0.98 1.21 1.48
0.8 of the way from Y to Γ: -1.52 -1.37 -1.29 -1.24 -1.11 -0.63 -0.38 -0.21 0.07 0.29 0.40 0.51 0.76 0.98 1.21 1.48
0.9 of the way from Y to Γ: -1.52 -1.38 -1.29 -1.24 -1.11 -0.63 -0.38 -0.21 0.07 0.29 0.40 0.51 0.76 0.98 1.21 1.48
0.1 of the way from Γ to Z: -1.51 -1.39 -1.29 -1.24 -1.11 -0.63 -0.38 -0.21 0.06 0.29 0.40 0.50 0.76 0.98 1.21 1.48
0.2 of the way from Γ to Z: -1.51 -1.44 -1.29 -1.25 -1.10 -0.63 -0.38 -0.21 0.05 0.30 0.41 0.47 0.76 1.00 1.21 1.47
0.3 of the way from Γ to Z: -1.51 -1.48 -1.29 -1.25 -1.08 -0.63 -0.38 -0.21 0.02 0.31 0.42 0.43 0.76 1.01 1.21 1.45
0.4 of the way from Γ to Z: -1.50 -1.48 -1.29 -1.25 -1.06 -0.63 -0.38 -0.22 -0.01 0.31 0.38 0.43 0.76 1.03 1.20 1.42
0.5 of the way from Γ to Z: -1.50 -1.46 -1.29 -1.25 -1.03 -0.63 -0.38 -0.22 -0.05 0.29 0.34 0.45 0.75 1.04 1.20 1.39
0.6 of the way from Γ to Z: -1.50 -1.44 -1.29 -1.25 -1.02 -0.63 -0.38 -0.22 -0.08 0.25 0.34 0.47 0.75 1.03 1.19 1.35
0.7 of the way from Γ to Z: -1.50 -1.40 -1.29 -1.25 -1.02 -0.62 -0.38 -0.21 -0.12 0.21 0.33 0.48 0.75 1.01 1.18 1.31
0.8 of the way from Γ to Z: -1.50 -1.35 -1.29 -1.25 -1.04 -0.62 -0.38 -0.20 -0.14 0.17 0.32 0.49 0.75 0.97 1.17 1.28
0.9 of the way from Γ to Z: -1.51 -1.30 -1.29 -1.24 -1.07 -0.62 -0.38 -0.20 -0.16 0.14 0.32 0.50 0.76 0.94 1.17 1.27
0.1 of the way from R_2 to Γ: -2.20 -2.02 -1.95 -1.70 -1.68 -1.66 -1.16 -0.75 -0.63 -0.24 0.67 0.98 1.05 1.18 1.39 1.43
0.2 of the way from R_2 to Γ: -2.20 -2.07 -1.90 -1.69 -1.66 -1.64 -1.28 -0.72 -0.59 -0.19 0.68 0.91 0.98 1.19 1.34 1.42
0.3 of the way from R_2 to Γ: -2.19 -2.10 -1.85 -1.69 -1.63 -1.59 -1.38 -0.69 -0.52 -0.13 0.68 0.85 0.91 1.18 1.30 1.41
0.4 of the way from R_2 to Γ: -2.12 -2.08 -1.78 -1.66 -1.60 -1.54 -1.41 -0.66 -0.44 -0.07 0.67 0.82 0.86 1.13 1.26 1.36
0.5 of the way from R_2 to Γ: -2.04 -1.92 -1.71 -1.63 -1.53 -1.48 -1.35 -0.62 -0.36 -0.02 0.66 0.80 0.84 1.07 1.20 1.31
0.6 of the way from R_2 to Γ: -1.93 -1.76 -1.61 -1.55 -1.47 -1.36 -1.13 -0.57 -0.30 0.01 0.66 0.79 0.84 1.02 1.17 1.31
0.7 of the way from R_2 to Γ: -1.83 -1.66 -1.55 -1.45 -1.33 -1.23 -0.75 -0.52 -0.25 0.04 0.64 0.78 0.85 0.98 1.18 1.37
0.8 of the way from R_2 to Γ: -1.67 -1.56 -1.50 -1.42 -1.15 -1.01 -0.46 -0.34 -0.22 0.10 0.56 0.74 0.86 0.93 1.18 1.44
0.9 of the way from R_2 to Γ: -1.53 -1.41 -1.40 -1.34 -1.11 -0.74 -0.41 -0.21 -0.04 0.20 0.44 0.64 0.79 0.96 1.19 1.46
0.1 of the way from Γ to T_2: -1.51 -1.39 -1.29 -1.24 -1.11 -0.63 -0.38 -0.21 0.06 0.29 0.40 0.50 0.76 0.98 1.21 1.48
0.2 of the way from Γ to T_2: -1.51 -1.43 -1.29 -1.25 -1.10 -0.63 -0.38 -0.21 0.05 0.30 0.41 0.47 0.76 1.00 1.21 1.47
0.3 of the way from Γ to T_2: -1.51 -1.46 -1.29 -1.25 -1.08 -0.63 -0.38 -0.21 0.02 0.31 0.42 0.43 0.76 1.01 1.21 1.45
0.4 of the way from Γ to T_2: -1.50 -1.46 -1.29 -1.25 -1.05 -0.63 -0.38 -0.22 -0.01 0.31 0.38 0.43 0.76 1.03 1.20 1.42
0.5 of the way from Γ to T_2: -1.50 -1.46 -1.29 -1.25 -1.03 -0.63 -0.38 -0.22 -0.05 0.29 0.35 0.45 0.75 1.04 1.19 1.38
0.6 of the way from Γ to T_2: -1.50 -1.45 -1.29 -1.25 -1.02 -0.63 -0.38 -0.22 -0.08 0.25 0.34 0.47 0.75 1.03 1.18 1.34
0.7 of the way from Γ to T_2: -1.50 -1.42 -1.29 -1.25 -1.02 -0.62 -0.38 -0.21 -0.12 0.21 0.33 0.48 0.75 1.01 1.18 1.30
0.8 of the way from Γ to T_2: -1.50 -1.36 -1.29 -1.25 -1.04 -0.62 -0.38 -0.20 -0.14 0.17 0.32 0.49 0.75 0.97 1.17 1.28
0.9 of the way from Γ to T_2: -1.51 -1.30 -1.29 -1.24 -1.07 -0.62 -0.38 -0.20 -0.16 0.15 0.32 0.50 0.76 0.94 1.17 1.26
0.1 of the way from U_2 to Γ: -2.19 -2.02 -1.95 -1.70 -1.68 -1.66 -1.16 -0.75 -0.63 -0.24 0.68 0.98 1.05 1.18 1.39 1.43
0.2 of the way from U_2 to Γ: -2.20 -2.06 -1.91 -1.69 -1.67 -1.64 -1.28 -0.72 -0.59 -0.19 0.68 0.91 0.98 1.19 1.34 1.41
0.3 of the way from U_2 to Γ: -2.19 -2.10 -1.85 -1.69 -1.63 -1.59 -1.38 -0.69 -0.52 -0.13 0.68 0.85 0.91 1.18 1.30 1.40
0.4 of the way from U_2 to Γ: -2.13 -2.07 -1.78 -1.67 -1.60 -1.55 -1.41 -0.66 -0.44 -0.07 0.67 0.82 0.86 1.13 1.26 1.36
0.5 of the way from U_2 to Γ: -2.05 -1.91 -1.70 -1.63 -1.54 -1.48 -1.35 -0.62 -0.36 -0.02 0.67 0.80 0.84 1.07 1.20 1.31
0.6 of the way from U_2 to Γ: -1.94 -1.75 -1.60 -1.56 -1.48 -1.36 -1.13 -0.57 -0.30 0.01 0.66 0.79 0.84 1.02 1.17 1.31
0.7 of the way from U_2 to Γ: -1.83 -1.67 -1.53 -1.46 -1.34 -1.22 -0.75 -0.52 -0.25 0.04 0.64 0.78 0.85 0.98 1.18 1.37
0.8 of the way from U_2 to Γ: -1.67 -1.57 -1.49 -1.42 -1.15 -1.00 -0.46 -0.34 -0.22 0.10 0.56 0.74 0.86 0.93 1.18 1.44
0.9 of the way from U_2 to Γ: -1.54 -1.41 -1.39 -1.34 -1.11 -0.74 -0.41 -0.21 -0.04 0.20 0.44 0.64 0.79 0.96 1.19 1.46
0.1 of the way from Γ to V_2: -1.53 -1.41 -1.37 -1.35 -1.11 -0.74 -0.40 -0.21 -0.04 0.20 0.44 0.65 0.79 0.96 1.19 1.47
0.2 of the way from Γ to V_2: -1.64 -1.55 -1.48 -1.40 -1.15 -1.01 -0.45 -0.32 -0.23 0.09 0.55 0.77 0.89 0.91 1.19 1.46
0.3 of the way from Γ to V_2: -1.79 -1.58 -1.50 -1.46 -1.34 -1.21 -0.70 -0.50 -0.26 0.04 0.63 0.81 0.85 1.02 1.21 1.41
0.4 of the way from Γ to V_2: -1.85 -1.66 -1.61 -1.53 -1.51 -1.35 -1.06 -0.55 -0.31 0.02 0.65 0.83 0.85 1.06 1.20 1.32
0.5 of the way from Γ to V_2: -1.92 -1.90 -1.80 -1.60 -1.56 -1.48 -1.25 -0.58 -0.37 0.02 0.64 0.85 0.87 1.07 1.21 1.25
0.6 of the way from Γ to V_2: -2.24 -2.02 -1.92 -1.66 -1.60 -1.56 -1.34 -0.60 -0.44 0.02 0.63 0.86 0.89 1.09 1.23 1.25
0.7 of the way from Γ to V_2: -2.30 -2.16 -1.94 -1.75 -1.67 -1.59 -1.40 -0.62 -0.51 0.00 0.64 0.86 0.94 1.12 1.24 1.31
0.8 of the way from Γ to V_2: -2.27 -2.21 -1.94 -1.85 -1.73 -1.61 -1.47 -0.66 -0.54 -0.03 0.66 0.88 1.00 1.11 1.28 1.36
0.9 of the way from Γ to V_2: -2.29 -2.15 -2.00 -1.88 -1.77 -1.63 -1.53 -0.71 -0.55 -0.07 0.69 0.92 1.03 1.10 1.34 1.40
The density of states per eV and atom, smeared by 0.1 eV, against the energy in eV from the Fermi level. An orbital's share counts only what lies in the atoms' spheres. Energies with no states are left out. Columns: total, F p, Si s, Si p, Fe d, Se p, Se d, up, down.
-8.0: 0.18 0.00 0.04 0.00 0.00 0.03 0.00 0.09 0.09
-7.8: 0.23 0.00 0.06 0.00 0.00 0.04 0.00 0.12 0.10
-7.6: 0.26 0.01 0.06 0.00 0.00 0.05 0.00 0.12 0.14
-7.4: 0.27 0.04 0.03 0.01 0.00 0.05 0.00 0.12 0.14
-7.2: 0.21 0.04 0.02 0.01 0.00 0.03 0.00 0.11 0.11
-7.0: 0.27 0.13 0.01 0.01 0.00 0.02 0.00 0.14 0.13
-6.8: 0.38 0.23 0.00 0.02 0.00 0.02 0.00 0.19 0.19
-6.6: 0.35 0.20 0.01 0.02 0.00 0.02 0.00 0.17 0.18
-6.4: 0.12 0.07 0.00 0.01 0.00 0.01 0.00 0.06 0.06
-6.2: 0.17 0.04 0.01 0.01 0.01 0.03 0.00 0.10 0.07
-6.0: 0.28 0.02 0.01 0.02 0.02 0.07 0.00 0.20 0.08
-5.8: 0.35 0.00 0.00 0.02 0.05 0.10 0.00 0.29 0.06
-5.6: 0.48 0.00 0.00 0.03 0.05 0.14 0.00 0.27 0.21
-5.4: 0.60 0.01 0.00 0.03 0.07 0.17 0.00 0.31 0.29
-5.2: 0.63 0.01 0.00 0.04 0.10 0.18 0.00 0.37 0.26
-5.0: 0.77 0.01 0.00 0.04 0.16 0.21 0.00 0.47 0.30
-4.8: 0.89 0.02 0.00 0.04 0.23 0.23 0.01 0.58 0.31
-4.6: 0.93 0.01 0.00 0.04 0.26 0.24 0.01 0.60 0.32
-4.4: 0.87 0.01 0.00 0.03 0.25 0.23 0.01 0.57 0.30
-4.2: 0.81 0.01 0.01 0.04 0.18 0.23 0.00 0.50 0.31
-4.0: 0.77 0.01 0.00 0.04 0.19 0.22 0.00 0.45 0.32
-3.8: 0.78 0.01 0.00 0.03 0.21 0.22 0.01 0.46 0.32
-3.6: 0.81 0.01 0.00 0.04 0.21 0.24 0.00 0.50 0.31
-3.4: 0.89 0.01 0.00 0.03 0.24 0.26 0.00 0.52 0.37
-3.2: 0.94 0.01 0.00 0.04 0.23 0.30 0.01 0.51 0.43
-3.0: 0.93 0.01 0.00 0.03 0.22 0.31 0.01 0.51 0.42
-2.8: 0.92 0.00 0.00 0.03 0.19 0.33 0.00 0.42 0.50
-2.6: 0.80 0.00 0.00 0.02 0.13 0.31 0.00 0.36 0.44
-2.4: 0.57 0.00 0.00 0.01 0.08 0.23 0.00 0.27 0.30
-2.2: 0.62 0.00 0.00 0.01 0.08 0.26 0.00 0.30 0.32
-2.0: 0.62 0.00 0.00 0.01 0.08 0.27 0.00 0.26 0.36
-1.8: 0.71 0.00 0.00 0.00 0.08 0.32 0.00 0.35 0.36
-1.6: 0.87 0.00 0.00 0.00 0.08 0.41 0.00 0.40 0.47
-1.4: 0.60 0.00 0.00 0.00 0.06 0.29 0.00 0.31 0.29
-1.2: 0.44 0.00 0.00 0.00 0.06 0.20 0.00 0.27 0.17
-1.0: 0.35 0.00 0.00 0.00 0.05 0.16 0.00 0.26 0.10
-0.8: 0.29 0.00 0.00 0.00 0.09 0.10 0.00 0.22 0.07
-0.6: 0.41 0.00 0.00 0.00 0.18 0.11 0.00 0.18 0.23
-0.4: 0.37 0.00 0.00 0.00 0.15 0.11 0.00 0.19 0.18
-0.2: 0.31 0.00 0.00 0.00 0.15 0.08 0.00 0.14 0.17
0.0: 0.31 0.00 0.00 0.00 0.14 0.09 0.00 0.17 0.14
0.2: 0.20 0.00 0.00 0.00 0.08 0.06 0.00 0.14 0.06
0.4: 0.14 0.00 0.00 0.00 0.06 0.04 0.00 0.07 0.07
0.6: 0.26 0.00 0.00 0.00 0.16 0.04 0.00 0.06 0.21
0.8: 0.44 0.00 0.00 0.00 0.28 0.06 0.00 0.10 0.34
1.0: 0.43 0.00 0.00 0.00 0.26 0.07 0.00 0.12 0.31
1.2: 0.36 0.00 0.00 0.00 0.25 0.04 0.00 0.03 0.34
1.4: 0.40 0.00 0.00 0.00 0.27 0.04 0.00 0.01 0.39
1.6: 0.44 0.00 0.01 0.00 0.28 0.05 0.01 0.02 0.42
1.8: 0.43 0.00 0.02 0.01 0.21 0.06 0.01 0.06 0.37
2.0: 0.36 0.00 0.03 0.01 0.10 0.06 0.01 0.11 0.25
2.2: 0.35 0.00 0.03 0.01 0.08 0.07 0.01 0.11 0.24
2.4: 0.41 0.00 0.03 0.01 0.08 0.08 0.01 0.16 0.25
2.6: 0.51 0.00 0.04 0.02 0.08 0.10 0.02 0.20 0.31
2.8: 0.40 0.00 0.04 0.03 0.02 0.08 0.02 0.20 0.20
3.0: 0.37 0.00 0.03 0.03 0.01 0.07 0.02 0.18 0.19
3.2: 0.30 0.00 0.02 0.02 0.01 0.06 0.02 0.16 0.14
3.4: 0.44 0.00 0.02 0.04 0.01 0.08 0.02 0.21 0.23
3.6: 0.35 0.00 0.02 0.03 0.01 0.07 0.02 0.18 0.17
3.8: 0.47 0.01 0.02 0.04 0.01 0.08 0.02 0.23 0.24
4.0: 0.55 0.01 0.01 0.06 0.01 0.09 0.03 0.26 0.29
4.2: 0.57 0.01 0.01 0.06 0.01 0.09 0.03 0.27 0.29
4.4: 0.51 0.00 0.01 0.06 0.00 0.09 0.03 0.26 0.25
4.6: 0.49 0.00 0.01 0.07 0.00 0.07 0.03 0.27 0.21
4.8: 0.50 0.00 0.00 0.07 0.01 0.07 0.03 0.29 0.21
5.0: 0.41 0.00 0.00 0.06 0.01 0.06 0.03 0.21 0.20
5.2: 0.44 0.00 0.00 0.06 0.01 0.06 0.03 0.20 0.24
5.4: 0.56 0.00 0.01 0.07 0.01 0.08 0.04 0.30 0.27
5.6: 0.47 0.00 0.00 0.05 0.01 0.07 0.04 0.23 0.24
5.8: 0.41 0.00 0.00 0.03 0.01 0.05 0.04 0.20 0.21
6.0: 0.45 0.00 0.00 0.03 0.01 0.06 0.04 0.25 0.20
6.2: 0.46 0.00 0.00 0.02 0.01 0.05 0.04 0.29 0.16
6.4: 0.54 0.00 0.00 0.03 0.01 0.05 0.05 0.25 0.28
6.6: 0.55 0.00 0.00 0.03 0.02 0.05 0.05 0.28 0.28
6.8: 0.55 0.00 0.00 0.03 0.01 0.06 0.05 0.29 0.26
7.0: 0.59 0.00 0.00 0.02 0.01 0.06 0.06 0.31 0.28
7.2: 0.56 0.00 0.00 0.02 0.01 0.05 0.06 0.27 0.29
7.4: 0.60 0.00 0.00 0.02 0.01 0.05 0.06 0.28 0.32
7.6: 0.69 0.00 0.00 0.02 0.02 0.07 0.07 0.34 0.35
7.8: 0.66 0.00 0.00 0.02 0.01 0.06 0.07 0.30 0.35
8.0: 0.70 0.00 0.00 0.02 0.01 0.06 0.08 0.34 0.36
8.2: 0.66 0.00 0.00 0.02 0.01 0.06 0.08 0.32 0.34
8.4: 0.68 0.00 0.00 0.02 0.01 0.06 0.08 0.34 0.34
8.6: 0.67 0.00 0.00 0.02 0.01 0.06 0.08 0.35 0.32
8.8: 0.67 0.00 0.00 0.02 0.01 0.06 0.09 0.35 0.33

S108, an ordered state of polymorph S106, has 20 atoms in the cell that was calculated.
Relaxed:
P1; a 3.546, b 12.013, c 12.924, α 70.7, β 82.3, γ 81.6
Fe 0.559 0.608 0.252
Fe 0.356 0.357 0.912
Fe 0.277 0.737 0.684
Si 0.964 0.574 0.474
Si 0.908 0.111 0.055
Si 0.160 0.627 0.031
Si 0.723 0.972 0.556
Se 0.996 0.117 0.871
Se 0.150 0.482 0.195
Se 0.529 0.449 0.469
Se 0.687 0.869 0.734
Se 0.965 0.729 0.318
Se 0.417 0.001 0.148
Se 0.266 0.572 0.879
Se 0.936 0.326 0.780
Se 0.595 0.754 0.036
Se 0.293 0.920 0.465
Se 0.811 0.297 0.064
Se 0.865 0.605 0.640
F 0.664 0.112 0.534
Fe has 5 or 6 Se at 2.45–2.95 Å; Si has 4 Se/F at 1.59–2.34 Å; Se–Se contacts of 2.38 Å.
By those neighbours, the Fe polyhedra share corners and edges with one another and form chains; the Si polyhedra share corners with one another and form chains. All the bonds between cations and anions together form sheets.
Volume 25.59 Å³/atom. Energy +32.3 meV/atom above DFT's lowest, where the learned potential had +16.7 above its own lowest of these.
On the final k-mesh, 10×3×3, the largest force is 0.064 eV/Å.
It is a metal, with 0.314 states per eV and atom at the Fermi level (0.086 up and 0.228 down), whose weight in the atoms' spheres is 70% Fe d and 27% Se p.
The net moment's size is 11.77 μB for the 20 atoms, with Fe 3.33 to 3.40 and Se 0.00 to 0.10 in the atoms' spheres.
The relaxation and the bands in r²SCAN+rVV10 took 16614 s on 16 CPU cores (AMD EPYC), not counting earlier runs of it.

S145, an ordered state, has 20 atoms in the cell that was calculated.
Relaxed:
P1; a 6.574, b 6.663, c 12.947, α 75.9, β 76.6, γ 61.2
Fe 0.202 0.425 0.495
Fe 0.613 0.737 0.516
Fe 0.891 0.981 0.495
Si 0.669 0.446 0.226
Si 0.922 0.404 0.788
Si 0.468 0.941 0.817
Si 0.331 0.113 0.226
Se 0.091 0.058 0.894
Se 0.029 0.429 0.146
Se 0.120 0.605 0.785
Se 0.928 0.742 0.373
Se 0.875 0.361 0.628
Se 0.392 0.801 0.154
Se 0.582 0.568 0.896
Se 0.654 0.174 0.152
Se 0.615 0.395 0.409
Se 0.218 0.693 0.600
Se 0.526 0.029 0.634
Se 0.261 0.072 0.409
F 0.586 0.060 0.860
Fe has 5 or 6 Se at 2.39–2.97 Å (uncounted ones from 2.94); Si has 4 Se/F at 1.59–2.31 Å; Se–Se contacts of 2.34 Å.
By those neighbours, the Fe polyhedra share corners and edges with one another and form sheets; the Si polyhedra share corners with one another and form chains and sheets. All the bonds between cations and anions together form sheets.
Volume 23.88 Å³/atom. Energy +32.1 meV/atom above DFT's lowest, where the learned potential had +18.1 above its own lowest of these.
On the final k-mesh, 4×4×2, the largest force is 0.019 eV/Å.
The gap is 0.23 eV, and the smallest direct one 0.43 eV.
The valence top lies at 0.5 of the way from Γ to T in the up spin, and is 74% Se p and 21% Fe d. Its inverse masses along x, y and z are -0.12, 0.13 and 0.29 per electron mass.
The conduction bottom lies at V in the down spin, and is 84% Fe d and 9% Se p. Its inverse masses along x, y and z are 0.70, 0.56 and 0.29 per electron mass.
The net moment's size is 13.00 μB for the 20 atoms, with Fe 3.52 to 3.56 and Se 0.02 to 0.31 in the atoms' spheres.
The relaxation and the bands in r²SCAN+rVV10 took 7090 s on 16 CPU cores (AMD EPYC).

S18, an ordered state, has 40 atoms in the cell that was calculated.
Its relaxation, from the learned potential's structure, with the volume in Å³/atom, the pressure in GPa, the largest force in eV/Å and the energy in meV/atom above the last step's:
24.145 +0.75 0.533 +8.30
24.630 +0.32 0.511 +7.86
24.621 +0.31 0.450 +5.48
24.616 +0.20 0.253 +2.17
24.558 +0.01 0.168 +1.25
24.637 +0.02 0.159 +0.79
24.692 +0.04 0.293 +0.67
24.692 +0.04 0.294 +0.66
24.213 +0.60 0.279 +1.66
24.628 -0.02 0.280 +0.71
24.612 +0.02 0.100 +0.12
24.574 +0.15 0.108 +0.25
24.592 +0.06 0.049 +0.03
24.704 +0.07 0.102 +0.12
24.622 +0.04 0.017 0.00
The relaxation didn't finish. Its last structure:
P1; a 7.029, b 12.603, c 12.863, α 61.2, β 81.9, γ 81.9
Fe 0.506 0.315 0.721
Fe 0.667 0.198 0.270
Fe 0.209 0.279 0.907
Fe 0.015 0.313 0.727
Fe 0.154 0.200 0.268
Fe 0.750 0.278 0.914
Si 0.058 0.794 0.078
Si 0.318 0.373 0.453
Si 0.626 0.707 0.898
Si 0.925 0.935 0.469
Si 0.557 0.795 0.078
Si 0.818 0.373 0.462
Si 0.126 0.704 0.899
Si 0.426 0.943 0.460
Se 0.582 0.902 0.874
Se 0.224 0.456 0.717
Se 0.543 0.503 0.428
Se 0.447 0.060 0.260
Se 0.304 0.219 0.645
Se 0.908 0.665 0.807
Se 0.753 0.348 0.060
Se 0.273 0.836 0.169
Se 0.503 0.153 0.939
Se 0.640 0.982 0.554
Se 0.098 0.600 0.102
Se 0.371 0.317 0.308
Se 0.085 0.898 0.874
Se 0.734 0.451 0.720
Se 0.044 0.505 0.424
Se 0.949 0.046 0.270
Se 0.809 0.219 0.654
Se 0.411 0.658 0.812
Se 0.104 0.346 0.058
Se 0.774 0.837 0.168
Se 0.010 0.129 0.935
Se 0.144 0.979 0.555
Se 0.601 0.602 0.101
Se 0.869 0.309 0.324
F 0.949 0.795 0.503
F 0.456 0.804 0.488
Fe has 4 or 5 Se at 2.37–2.57 Å; Si has 4 Se/F at 1.59–2.31 Å; Se–Se contacts of 2.46 Å.
By those neighbours, the Fe polyhedra share corners and edges with one another and form chains; the Si polyhedra share corners and edges with one another and form chains. All the bonds between cations and anions together form chains and sheets.

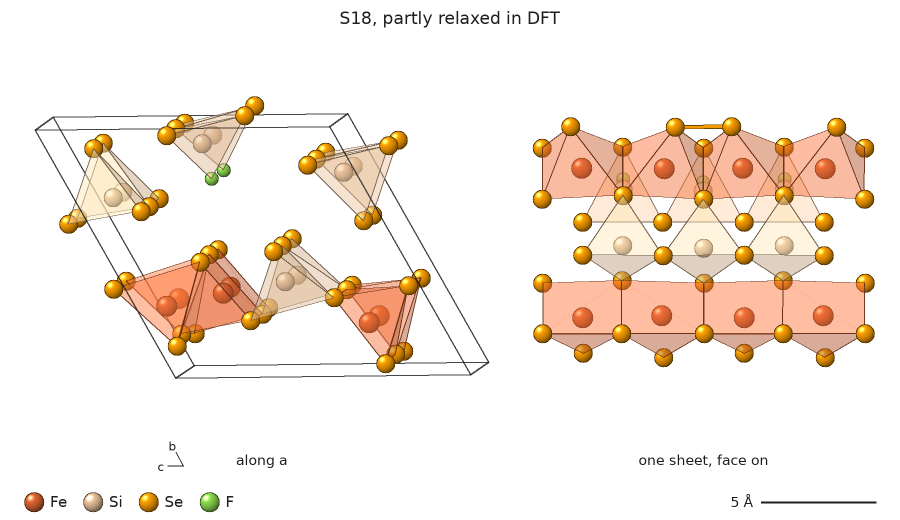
S18, partly relaxed in DFT, seen along a (left) and as one sheet, face on (right), with its conventional cell outlined. Polyhedra are drawn round Fe and Si.

Volume 24.62 Å³/atom. Energy +18.7 meV/atom above DFT's lowest, where the learned potential had +10.2 above its own lowest of these.
On the final k-mesh, 5×3×3, the largest force is 0.086 eV/Å.
It is a metal, with 0.236 states per eV and atom at the Fermi level (0.158 up and 0.078 down), whose weight in the atoms' spheres is 51% Se p and 45% Fe d.
The net moment's size is 22.61 μB for the 40 atoms, with Fe 2.90 to 3.41 and Se -0.02 to 0.18 in the atoms' spheres.
The relaxation and the bands in r²SCAN+rVV10 took 26938 s on 16 CPU cores (AMD EPYC), not counting earlier runs of it.
The density of states per eV and atom, smeared by 0.1 eV, against the energy in eV from the Fermi level. An orbital's share counts only what lies in the atoms' spheres. Energies with no states are left out. Columns: total, F p, Si s, Si p, Fe d, Se p, up, down.
-8.0: 0.14 0.00 0.03 0.00 0.00 0.03 0.06 0.07
-7.8: 0.21 0.00 0.05 0.00 0.00 0.04 0.13 0.07
-7.6: 0.27 0.00 0.06 0.00 0.00 0.05 0.11 0.16
-7.4: 0.20 0.02 0.04 0.01 0.00 0.03 0.09 0.11
-7.2: 0.18 0.04 0.02 0.01 0.00 0.03 0.09 0.09
-7.0: 0.31 0.06 0.03 0.01 0.00 0.05 0.16 0.15
-6.8: 0.31 0.17 0.01 0.01 0.00 0.02 0.16 0.15
-6.6: 0.40 0.24 0.00 0.02 0.00 0.02 0.20 0.20
-6.4: 0.27 0.17 0.00 0.01 0.00 0.02 0.12 0.15
-6.2: 0.11 0.04 0.01 0.01 0.00 0.02 0.07 0.04
-6.0: 0.19 0.03 0.01 0.01 0.01 0.04 0.11 0.08
-5.8: 0.27 0.01 0.00 0.01 0.04 0.07 0.23 0.04
-5.6: 0.57 0.00 0.00 0.04 0.07 0.16 0.37 0.20
-5.4: 0.52 0.00 0.00 0.03 0.09 0.14 0.32 0.20
-5.2: 0.60 0.01 0.00 0.03 0.13 0.16 0.39 0.22
-5.0: 0.80 0.01 0.00 0.04 0.17 0.21 0.48 0.31
-4.8: 0.90 0.01 0.00 0.04 0.27 0.21 0.61 0.29
-4.6: 0.92 0.01 0.00 0.04 0.27 0.23 0.59 0.33
-4.4: 0.78 0.01 0.00 0.04 0.20 0.21 0.49 0.30
-4.2: 0.81 0.01 0.00 0.03 0.26 0.20 0.53 0.28
-4.0: 0.90 0.01 0.01 0.03 0.30 0.22 0.61 0.29
-3.8: 0.91 0.01 0.00 0.04 0.27 0.24 0.57 0.33
-3.6: 0.87 0.01 0.00 0.03 0.24 0.24 0.54 0.33
-3.4: 0.81 0.01 0.00 0.04 0.17 0.26 0.44 0.37
-3.2: 0.83 0.01 0.00 0.04 0.16 0.28 0.42 0.41
-3.0: 0.83 0.01 0.00 0.03 0.17 0.28 0.43 0.40
-2.8: 0.78 0.00 0.00 0.03 0.13 0.29 0.37 0.41
-2.6: 0.76 0.00 0.00 0.02 0.11 0.30 0.32 0.44
-2.4: 0.66 0.00 0.00 0.01 0.09 0.26 0.32 0.34
-2.2: 0.69 0.00 0.00 0.01 0.09 0.28 0.34 0.35
-2.0: 0.65 0.00 0.00 0.01 0.08 0.28 0.29 0.36
-1.8: 0.58 0.00 0.00 0.01 0.06 0.26 0.22 0.36
-1.6: 0.88 0.00 0.00 0.01 0.08 0.40 0.41 0.47
-1.4: 0.79 0.00 0.00 0.00 0.07 0.37 0.38 0.41
-1.2: 0.49 0.00 0.00 0.00 0.05 0.24 0.29 0.20
-1.0: 0.41 0.00 0.00 0.00 0.06 0.19 0.29 0.12
-0.8: 0.45 0.00 0.00 0.00 0.15 0.14 0.24 0.21
-0.6: 0.37 0.00 0.00 0.00 0.12 0.13 0.25 0.13
-0.4: 0.46 0.00 0.00 0.00 0.16 0.15 0.25 0.21
-0.2: 0.31 0.00 0.00 0.00 0.11 0.11 0.19 0.12
0.0: 0.24 0.00 0.00 0.00 0.07 0.09 0.16 0.08
0.2: 0.15 0.00 0.00 0.00 0.05 0.06 0.12 0.03
0.4: 0.27 0.00 0.00 0.00 0.17 0.04 0.05 0.23
0.6: 0.21 0.00 0.00 0.00 0.12 0.04 0.06 0.16
0.8: 0.23 0.00 0.00 0.00 0.16 0.02 0.01 0.22
1.0: 0.36 0.00 0.00 0.00 0.25 0.03 0.02 0.34
1.2: 0.33 0.00 0.00 0.00 0.23 0.03 0.03 0.31
1.4: 0.44 0.00 0.00 0.00 0.29 0.04 0.03 0.41
1.6: 0.44 0.00 0.01 0.00 0.28 0.05 0.01 0.43
1.8: 0.41 0.00 0.01 0.01 0.20 0.07 0.07 0.34
2.0: 0.39 0.00 0.01 0.01 0.17 0.06 0.05 0.33
2.2: 0.32 0.00 0.01 0.01 0.14 0.06 0.04 0.28
2.4: 0.36 0.00 0.03 0.01 0.09 0.08 0.14 0.22
2.6: 0.50 0.00 0.06 0.02 0.05 0.12 0.27 0.23
2.8: 0.50 0.00 0.06 0.03 0.03 0.11 0.23 0.27
3.0: 0.47 0.00 0.04 0.03 0.02 0.09 0.23 0.24
3.2: 0.31 0.00 0.02 0.02 0.01 0.06 0.16 0.15
3.4: 0.36 0.00 0.02 0.03 0.01 0.07 0.18 0.19
3.6: 0.47 0.00 0.02 0.05 0.01 0.08 0.23 0.24
3.8: 0.44 0.01 0.02 0.04 0.01 0.07 0.24 0.20
4.0: 0.51 0.01 0.01 0.05 0.01 0.08 0.24 0.27
4.2: 0.55 0.00 0.01 0.06 0.01 0.09 0.28 0.27
4.4: 0.57 0.00 0.01 0.07 0.01 0.09 0.29 0.27
4.6: 0.49 0.00 0.01 0.06 0.01 0.08 0.24 0.26
4.8: 0.40 0.00 0.00 0.06 0.00 0.06 0.21 0.19
5.0: 0.49 0.00 0.00 0.07 0.01 0.07 0.27 0.22
5.2: 0.48 0.00 0.00 0.06 0.01 0.07 0.24 0.24
5.4: 0.53 0.00 0.00 0.06 0.01 0.08 0.28 0.25

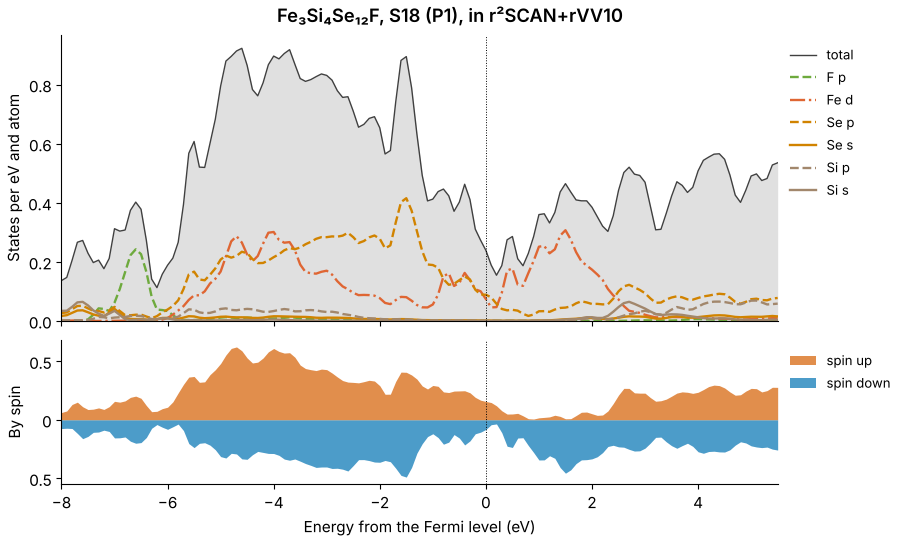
Density of states of S18, smeared by 0.1 eV. It is a metal. No bands along a path were calculated for this cell of 40 atoms.

S2, an ordered state, has 40 atoms in the cell that was calculated.
Its relaxation, from the learned potential's structure, with the volume in Å³/atom, the pressure in GPa, the largest force in eV/Å and the energy in meV/atom above the last step's:
23.510 +0.53 0.459 +2.55
23.983 +0.10 0.446 +2.58
23.704 +0.36 0.388 +1.08
23.907 -0.13 0.242 +0.73
23.816 +0.01 0.141 +0.16
23.799 +0.06 0.066 +0.05
23.803 +0.09 0.026 0.00
The relaxation didn't finish. Its last structure:
P1; a 3.499, b 12.121, c 23.018, α 77.2, β 89.9, γ 90.0
Fe 0.125 0.173 0.615
Fe 0.126 0.252 0.363
Fe 0.626 0.217 0.512
Fe 0.123 0.671 0.619
Fe 0.124 0.751 0.365
Fe 0.623 0.713 0.515
Si 0.122 0.803 0.962
Si 0.623 0.640 0.756
Si 0.121 0.374 0.072
Si 0.626 0.050 0.292
Si 0.122 0.304 0.957
Si 0.623 0.121 0.759
Si 0.120 0.872 0.076
Si 0.625 0.551 0.291
Se 0.121 0.979 0.981
Se 0.623 0.810 0.594
Se 0.126 0.131 0.232
Se 0.123 0.761 0.756
Se 0.626 0.094 0.383
Se 0.624 0.050 0.676
Se 0.621 0.407 0.130
Se 0.123 0.825 0.454
Se 0.622 0.771 0.904
Se 0.126 0.078 0.534
Se 0.625 0.861 0.298
Se 0.121 0.198 0.053
Se 0.123 0.056 0.820
Se 0.122 0.481 0.977
Se 0.625 0.313 0.592
Se 0.125 0.632 0.232
Se 0.624 0.594 0.383
Se 0.623 0.547 0.681
Se 0.620 0.906 0.134
Se 0.126 0.330 0.452
Se 0.622 0.270 0.900
Se 0.123 0.574 0.537
Se 0.626 0.362 0.296
Se 0.121 0.696 0.057
F 0.623 0.255 0.741
F 0.625 0.546 0.817
Fe has 5 Se at 2.38–2.55 Å; Si has 4 Se/F at 1.59–2.30 Å.
By those neighbours, the Fe polyhedra share corners and edges with one another and form chains; the Si polyhedra share corners and edges with one another and form chains. All the bonds between cations and anions together form chains and sheets.

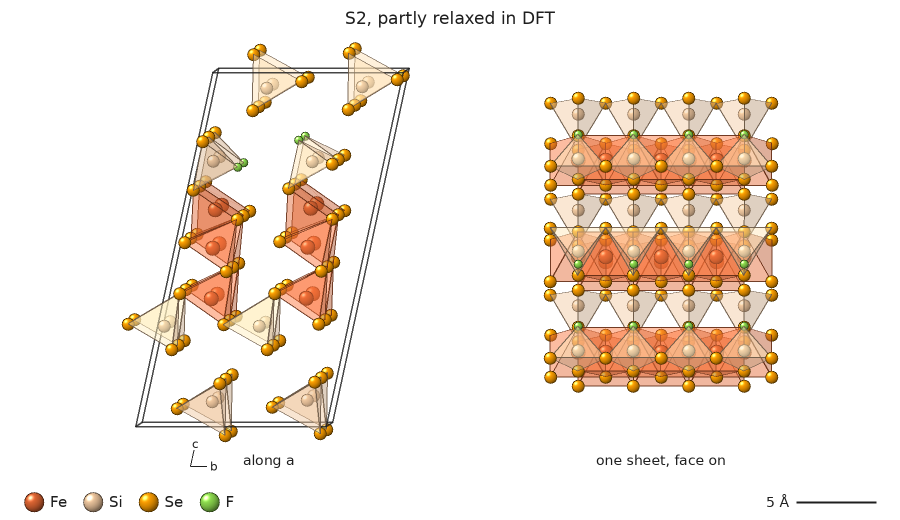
S2, partly relaxed in DFT, seen along a (left) and as one sheet, face on (right), with its conventional cell outlined. Polyhedra are drawn round Fe and Si.

Volume 23.80 Å³/atom. Energy +0.9 meV/atom above DFT's lowest, where the learned potential had +1.1 above its own lowest of these.
On the final k-mesh, 10×3×2, the largest force is 0.100 eV/Å.
It is a metal, with 0.280 states per eV and atom at the Fermi level (0.156 up and 0.124 down), whose weight in the atoms' spheres is 58% Fe d and 37% Se p.
The net moment's size is 19.90 μB for the 40 atoms, with Fe 2.66 to 3.48 and Se -0.04 to 0.13 in the atoms' spheres.
The relaxation and the bands in r²SCAN+rVV10 took 14557 s on 16 CPU cores (Intel(R) Xeon(R) Processor @ 2.80GHz), not counting earlier runs of it.
The density of states per eV and atom, smeared by 0.1 eV, against the energy in eV from the Fermi level. An orbital's share counts only what lies in the atoms' spheres. Energies with no states are left out. Columns: total, F p, Si s, Si p, Fe d, Se p, up, down.
-8.0: 0.19 0.00 0.05 0.00 0.00 0.04 0.10 0.10
-7.8: 0.24 0.00 0.06 0.00 0.00 0.04 0.13 0.11
-7.6: 0.27 0.01 0.05 0.01 0.00 0.05 0.12 0.14
-7.4: 0.25 0.04 0.03 0.01 0.00 0.04 0.12 0.14
-7.2: 0.23 0.05 0.02 0.01 0.00 0.03 0.12 0.11
-7.0: 0.30 0.15 0.01 0.01 0.00 0.02 0.16 0.14
-6.8: 0.38 0.23 0.00 0.02 0.00 0.02 0.19 0.19
-6.6: 0.30 0.18 0.01 0.01 0.00 0.02 0.15 0.15
-6.4: 0.17 0.07 0.01 0.01 0.00 0.02 0.09 0.08
-6.2: 0.14 0.03 0.01 0.01 0.00 0.03 0.07 0.06
-6.0: 0.27 0.01 0.00 0.02 0.02 0.07 0.20 0.07
-5.8: 0.36 0.00 0.00 0.02 0.05 0.10 0.29 0.07
-5.6: 0.49 0.00 0.00 0.03 0.05 0.14 0.27 0.23
-5.4: 0.60 0.01 0.00 0.03 0.07 0.17 0.31 0.29
-5.2: 0.67 0.01 0.00 0.04 0.10 0.19 0.39 0.27
-5.0: 0.74 0.01 0.00 0.04 0.16 0.20 0.46 0.28
-4.8: 0.89 0.01 0.00 0.04 0.23 0.23 0.57 0.32
-4.6: 0.91 0.01 0.00 0.04 0.26 0.24 0.60 0.32
-4.4: 0.89 0.01 0.00 0.03 0.26 0.23 0.58 0.31
-4.2: 0.80 0.01 0.01 0.04 0.18 0.23 0.49 0.31
-4.0: 0.76 0.01 0.00 0.04 0.19 0.22 0.45 0.30
-3.8: 0.79 0.01 0.00 0.03 0.21 0.23 0.46 0.33
-3.6: 0.86 0.01 0.00 0.04 0.21 0.26 0.51 0.35
-3.4: 0.91 0.01 0.00 0.03 0.24 0.27 0.53 0.38
-3.2: 0.93 0.01 0.00 0.03 0.23 0.29 0.51 0.41
-3.0: 0.91 0.01 0.00 0.03 0.21 0.31 0.48 0.43
-2.8: 0.91 0.00 0.00 0.03 0.19 0.33 0.43 0.48
-2.6: 0.80 0.00 0.00 0.02 0.12 0.31 0.36 0.44
-2.4: 0.59 0.00 0.00 0.01 0.08 0.24 0.29 0.31
-2.2: 0.61 0.00 0.00 0.01 0.09 0.25 0.28 0.33
-2.0: 0.64 0.00 0.00 0.01 0.09 0.27 0.30 0.34
-1.8: 0.77 0.00 0.00 0.00 0.08 0.35 0.38 0.39
-1.6: 0.84 0.00 0.00 0.00 0.07 0.40 0.39 0.45
-1.4: 0.55 0.00 0.00 0.00 0.05 0.26 0.28 0.27
-1.2: 0.42 0.00 0.00 0.00 0.06 0.19 0.27 0.16
-1.0: 0.33 0.00 0.00 0.00 0.05 0.15 0.24 0.08
-0.8: 0.31 0.00 0.00 0.00 0.10 0.10 0.21 0.10
-0.6: 0.41 0.00 0.00 0.00 0.18 0.11 0.17 0.23
-0.4: 0.35 0.00 0.00 0.00 0.15 0.10 0.18 0.17
-0.2: 0.30 0.00 0.00 0.00 0.13 0.08 0.14 0.16
0.0: 0.30 0.00 0.00 0.00 0.13 0.08 0.16 0.13
0.2: 0.21 0.00 0.00 0.00 0.08 0.06 0.15 0.06
0.4: 0.15 0.00 0.00 0.00 0.07 0.04 0.08 0.07
0.6: 0.28 0.00 0.00 0.00 0.17 0.04 0.06 0.22
0.8: 0.47 0.00 0.00 0.00 0.30 0.07 0.11 0.37
1.0: 0.42 0.00 0.00 0.00 0.25 0.07 0.12 0.30
1.2: 0.38 0.00 0.00 0.00 0.26 0.04 0.02 0.36
1.4: 0.40 0.00 0.00 0.00 0.27 0.04 0.02 0.39
1.6: 0.42 0.00 0.01 0.00 0.26 0.05 0.03 0.40
1.8: 0.43 0.00 0.02 0.01 0.20 0.06 0.06 0.37
2.0: 0.35 0.00 0.03 0.01 0.09 0.07 0.10 0.25
2.2: 0.38 0.00 0.03 0.01 0.09 0.07 0.12 0.26
2.4: 0.44 0.00 0.04 0.02 0.09 0.09 0.17 0.27
2.6: 0.45 0.00 0.04 0.02 0.06 0.09 0.19 0.26
2.8: 0.39 0.00 0.04 0.02 0.02 0.08 0.20 0.19
3.0: 0.37 0.00 0.03 0.03 0.01 0.07 0.18 0.19
3.2: 0.31 0.00 0.02 0.02 0.01 0.06 0.16 0.15
3.4: 0.42 0.00 0.02 0.04 0.01 0.08 0.20 0.22
3.6: 0.37 0.00 0.02 0.03 0.01 0.07 0.20 0.18
3.8: 0.49 0.01 0.02 0.05 0.01 0.09 0.24 0.26
4.0: 0.53 0.01 0.01 0.06 0.01 0.09 0.26 0.27
4.2: 0.55 0.01 0.01 0.06 0.01 0.09 0.28 0.27
4.4: 0.53 0.00 0.01 0.06 0.01 0.09 0.25 0.28
4.6: 0.44 0.00 0.01 0.06 0.00 0.07 0.25 0.19
4.8: 0.50 0.00 0.00 0.07 0.01 0.07 0.31 0.19
5.0: 0.45 0.00 0.00 0.07 0.01 0.07 0.22 0.23
5.2: 0.45 0.00 0.00 0.06 0.01 0.06 0.20 0.25
5.4: 0.54 0.00 0.01 0.06 0.01 0.08 0.27 0.27

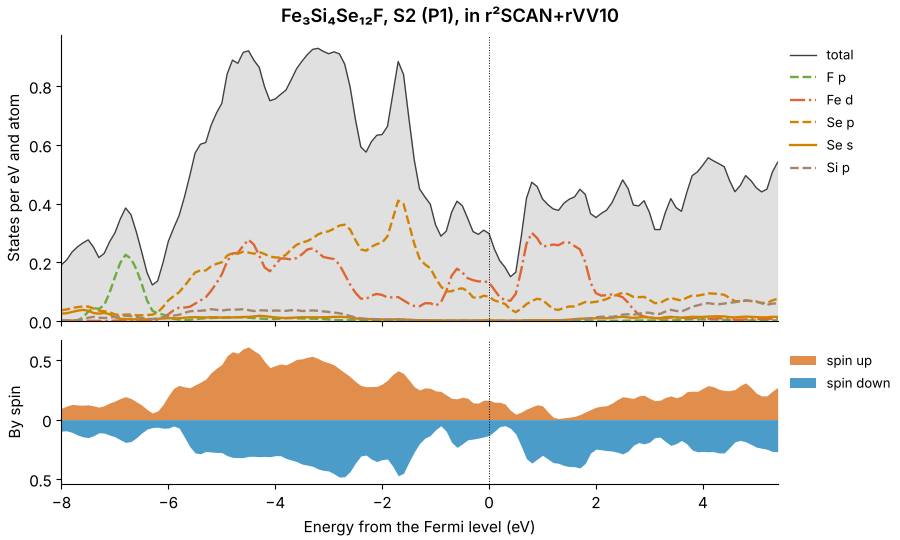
Density of states of S2, smeared by 0.1 eV. It is a metal. No bands along a path were calculated for this cell of 40 atoms.

S21, an ordered state, has 20 atoms in the cell that was calculated.
Its relaxation, from the learned potential's structure, with the volume in Å³/atom, the pressure in GPa, the largest force in eV/Å and the energy in meV/atom above the last step's:
23.887 +0.43 0.462 +3.36
23.413 +0.92 0.430 +3.56
24.172 +0.02 0.258 +0.96
23.983 +0.09 0.125 +0.33
24.021 +0.01 0.069 +0.08
24.008 +0.07 0.059 +0.03
24.035 +0.08 0.039 +0.02
24.035 +0.06 0.025 0.00
24.045 +0.02 0.021 0.00
24.039 +0.02 0.015 0.00
Relaxed:
P1; a 3.499, b 6.052, c 22.813, α 86.4, β 85.6, γ 90.0
Fe 0.258 0.991 0.389
Fe 0.137 0.912 0.631
Fe 0.710 0.978 0.483
Si 0.935 0.591 0.033
Si 0.334 0.996 0.236
Si 0.992 0.850 0.919
Si 0.601 0.431 0.704
Se 0.946 0.965 0.012
Se 0.752 0.251 0.400
Se 0.072 0.530 0.762
Se 0.646 0.616 0.613
Se 0.296 0.744 0.312
Se 0.521 0.977 0.861
Se 0.181 0.148 0.540
Se 0.407 0.463 0.090
Se 0.218 0.714 0.466
Se 0.604 0.058 0.698
Se 0.982 0.477 0.939
Se 0.866 0.960 0.173
F 0.323 0.240 0.259
Fe has 4 or 5 Se at 2.35–2.56 Å; Si has 4 Se/F at 1.60–2.30 Å.
By those neighbours, the Fe polyhedra share corners and edges with one another and form chains; the Si polyhedra share corners and edges with one another and form chains. All the bonds between cations and anions together form chains and sheets.

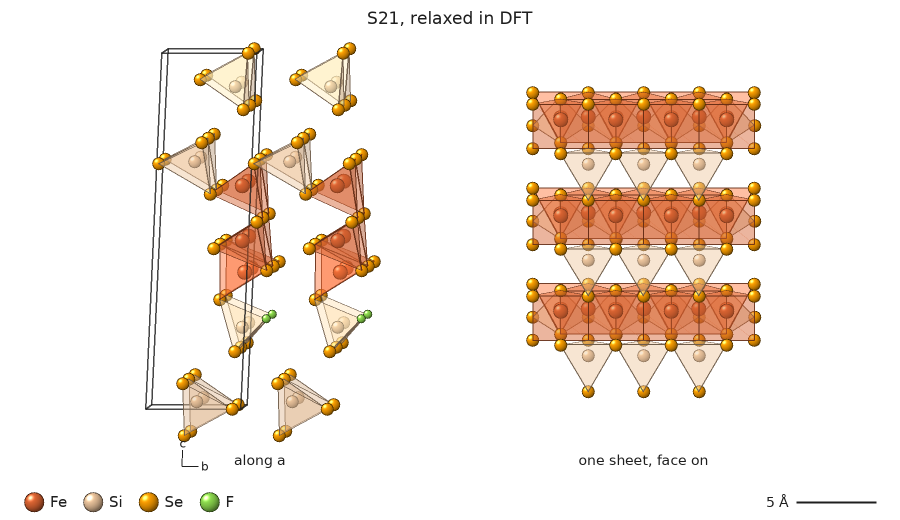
S21, relaxed in DFT, seen along a (left) and as one sheet, face on (right), with its conventional cell outlined. Polyhedra are drawn round Fe and Si.

Volume 24.04 Å³/atom. Energy +12.8 meV/atom above DFT's lowest, where the learned potential had +11.0 above its own lowest of these.
On the final k-mesh, 10×6×2, the largest force is 0.062 eV/Å.
It is a metal, with 0.286 states per eV and atom at the Fermi level (0.134 up and 0.151 down), whose weight in the atoms' spheres is 58% Fe d and 38% Se p.
The net moment's size is 10.09 μB for the 20 atoms, with Fe 2.56 to 3.48 and Se -0.04 to 0.13 in the atoms' spheres.
The relaxation and the bands in r²SCAN+rVV10 took 18623 s on 16 CPU cores (AMD EPYC).
The bands nearest the Fermi level, in eV from it, for the up spin:
Γ: -1.73 -1.43 -1.33 -1.21 -1.07 -0.91 -0.72 -0.64 0.09 0.25 0.25 0.32 0.39 1.06 1.59 1.72
X: -1.80 -1.58 -1.37 -1.30 -1.02 -0.95 -0.67 -0.62 -0.59 -0.18 0.05 0.30 0.48 0.89 1.38 1.72
Y: -2.61 -2.25 -2.12 -2.06 -1.97 -1.86 -1.67 -1.57 -1.38 -1.20 -1.19 -0.72 -0.35 -0.33 0.91 2.21
Z: -1.89 -1.51 -1.28 -1.21 -1.01 -0.92 -0.72 -0.64 0.09 0.24 0.25 0.29 0.39 1.06 1.59 1.74
R_2: -2.57 -2.27 -2.20 -2.18 -1.90 -1.71 -1.42 -1.40 -1.17 -0.93 -0.74 -0.43 -0.25 -0.23 1.02 1.86
T_2: -2.61 -2.25 -2.12 -2.06 -1.97 -1.86 -1.67 -1.57 -1.38 -1.19 -1.19 -0.72 -0.35 -0.33 0.91 2.21
U_2: -1.78 -1.58 -1.36 -1.30 -1.02 -0.94 -0.67 -0.62 -0.60 -0.18 0.05 0.30 0.48 0.89 1.38 1.72
V_2: -2.57 -2.27 -2.20 -2.18 -1.90 -1.71 -1.43 -1.40 -1.17 -0.93 -0.74 -0.43 -0.25 -0.23 1.02 1.86
0.5 of the way from Γ to X: -1.82 -1.73 -1.44 -1.12 -1.11 -0.89 -0.67 -0.63 -0.23 -0.04 0.21 0.28 0.42 0.98 1.48 1.78
0.5 of the way from Y to Γ: -2.14 -2.03 -1.92 -1.84 -1.66 -1.54 -1.39 -1.23 -1.08 -1.05 -0.74 -0.60 -0.33 0.26 0.77 2.73
0.5 of the way from Γ to Z: -1.78 -1.48 -1.30 -1.21 -1.04 -0.92 -0.72 -0.64 0.09 0.24 0.25 0.31 0.39 1.06 1.59 1.73
0.5 of the way from R_2 to Γ: -2.23 -2.06 -1.88 -1.83 -1.62 -1.53 -1.45 -1.36 -1.11 -1.06 -0.82 -0.52 -0.29 0.31 0.71 2.35
0.5 of the way from Γ to T_2: -2.13 -2.03 -1.92 -1.84 -1.66 -1.54 -1.39 -1.23 -1.09 -1.05 -0.74 -0.60 -0.33 0.26 0.77 2.73
0.5 of the way from U_2 to Γ: -1.87 -1.67 -1.46 -1.12 -1.10 -0.90 -0.67 -0.63 -0.23 -0.04 0.21 0.28 0.42 0.98 1.48 1.78
0.5 of the way from Γ to V_2: -2.23 -2.06 -1.88 -1.83 -1.62 -1.53 -1.45 -1.36 -1.11 -1.05 -0.82 -0.52 -0.29 0.31 0.70 2.35
The bands nearest the Fermi level, in eV from it, for the down spin:
Γ: -1.49 -1.28 -1.27 -1.14 -0.64 -0.55 -0.17 -0.07 0.09 0.32 0.43 0.57 0.85 0.94 1.45 1.46
X: -1.53 -1.33 -1.30 -1.12 -0.60 -0.54 -0.18 -0.13 -0.02 0.30 0.34 0.55 0.85 0.87 1.17 1.48
Y: -2.14 -2.04 -2.00 -1.73 -1.65 -1.55 -1.34 -0.83 -0.54 -0.07 0.72 0.87 0.97 1.29 1.36 1.40
Z: -1.40 -1.31 -1.28 -1.16 -0.64 -0.55 -0.17 -0.07 0.09 0.32 0.43 0.57 0.85 0.94 1.45 1.46
R_2: -2.27 -1.99 -1.72 -1.69 -1.61 -1.38 -1.15 -0.81 -0.72 -0.24 0.68 0.91 0.97 1.33 1.35 1.52
T_2: -2.14 -2.04 -2.00 -1.73 -1.65 -1.55 -1.34 -0.83 -0.54 -0.07 0.72 0.87 0.97 1.29 1.36 1.40
U_2: -1.53 -1.33 -1.30 -1.12 -0.60 -0.54 -0.18 -0.13 -0.02 0.30 0.34 0.55 0.85 0.88 1.15 1.48
V_2: -2.27 -1.99 -1.72 -1.69 -1.61 -1.38 -1.15 -0.81 -0.72 -0.24 0.68 0.91 0.97 1.33 1.35 1.52
0.5 of the way from Γ to X: -1.54 -1.41 -1.30 -1.14 -0.63 -0.55 -0.15 -0.06 -0.03 0.33 0.47 0.49 0.80 1.00 1.33 1.47
0.5 of the way from Y to Γ: -2.01 -1.84 -1.70 -1.61 -1.52 -1.27 -1.11 -0.69 -0.35 0.01 0.56 0.82 0.89 1.14 1.30 1.31
0.5 of the way from Γ to Z: -1.45 -1.28 -1.28 -1.15 -0.64 -0.55 -0.17 -0.07 0.09 0.32 0.43 0.57 0.85 0.94 1.45 1.46
0.5 of the way from R_2 to Γ: -2.03 -1.83 -1.70 -1.59 -1.47 -1.33 -1.18 -0.75 -0.34 -0.02 0.57 0.80 0.89 1.06 1.28 1.37
0.5 of the way from Γ to T_2: -2.01 -1.84 -1.70 -1.61 -1.52 -1.27 -1.11 -0.69 -0.35 0.01 0.56 0.82 0.89 1.14 1.30 1.31
0.5 of the way from U_2 to Γ: -1.54 -1.40 -1.30 -1.15 -0.63 -0.55 -0.15 -0.06 -0.03 0.33 0.47 0.49 0.80 1.00 1.33 1.47
0.5 of the way from Γ to V_2: -2.03 -1.83 -1.70 -1.60 -1.47 -1.33 -1.18 -0.75 -0.34 -0.02 0.57 0.80 0.89 1.06 1.28 1.37
The density of states per eV and atom, smeared by 0.1 eV, against the energy in eV from the Fermi level. An orbital's share counts only what lies in the atoms' spheres. Energies with no states are left out. Columns: total, F p, Si s, Si p, Fe d, Se p, up, down.
-8.0: 0.18 0.00 0.04 0.00 0.00 0.04 0.09 0.09
-7.8: 0.23 0.00 0.06 0.00 0.00 0.04 0.13 0.10
-7.6: 0.23 0.00 0.05 0.00 0.00 0.04 0.11 0.13
-7.4: 0.16 0.00 0.03 0.00 0.00 0.03 0.07 0.09
-7.2: 0.13 0.00 0.02 0.00 0.00 0.02 0.06 0.06
-7.0: 0.18 0.04 0.01 0.01 0.00 0.03 0.09 0.09
-6.8: 0.09 0.04 0.00 0.01 0.00 0.01 0.04 0.04
-6.6: 0.25 0.15 0.00 0.01 0.00 0.01 0.14 0.11
-6.4: 0.36 0.22 0.00 0.01 0.00 0.01 0.18 0.18
-6.2: 0.35 0.19 0.01 0.02 0.00 0.03 0.18 0.17
-6.0: 0.35 0.08 0.01 0.02 0.02 0.07 0.24 0.11
-5.8: 0.46 0.03 0.01 0.03 0.04 0.12 0.32 0.15
-5.6: 0.49 0.01 0.00 0.03 0.05 0.14 0.28 0.20
-5.4: 0.51 0.00 0.00 0.03 0.05 0.15 0.26 0.25
-5.2: 0.64 0.00 0.00 0.04 0.11 0.17 0.37 0.27
-5.0: 0.69 0.00 0.00 0.03 0.16 0.18 0.44 0.25
-4.8: 0.80 0.00 0.00 0.04 0.23 0.20 0.56 0.24
-4.6: 0.79 0.01 0.00 0.03 0.26 0.19 0.57 0.22
-4.4: 0.86 0.01 0.00 0.03 0.26 0.21 0.54 0.32
-4.2: 0.83 0.01 0.01 0.04 0.19 0.23 0.49 0.34
-4.0: 0.79 0.01 0.00 0.04 0.18 0.23 0.44 0.35
-3.8: 0.78 0.01 0.00 0.03 0.22 0.21 0.49 0.29
-3.6: 0.81 0.01 0.00 0.03 0.24 0.22 0.54 0.27
-3.4: 0.85 0.01 0.00 0.03 0.22 0.25 0.51 0.34
-3.2: 0.90 0.01 0.00 0.04 0.19 0.29 0.47 0.43
-3.0: 0.90 0.01 0.00 0.03 0.20 0.30 0.47 0.43
-2.8: 0.92 0.01 0.00 0.03 0.18 0.33 0.44 0.48
-2.6: 0.89 0.01 0.00 0.03 0.13 0.35 0.38 0.51
-2.4: 0.76 0.01 0.00 0.01 0.10 0.31 0.29 0.46
-2.2: 0.72 0.00 0.00 0.01 0.10 0.29 0.35 0.37
-2.0: 0.65 0.00 0.00 0.01 0.10 0.26 0.31 0.34
-1.8: 0.61 0.00 0.00 0.00 0.07 0.26 0.32 0.29
-1.6: 0.78 0.00 0.00 0.00 0.07 0.36 0.37 0.40
-1.4: 0.65 0.00 0.00 0.00 0.05 0.31 0.31 0.34
-1.2: 0.57 0.00 0.00 0.00 0.06 0.27 0.33 0.24
-1.0: 0.42 0.00 0.00 0.00 0.06 0.19 0.29 0.12
-0.8: 0.41 0.00 0.00 0.00 0.15 0.12 0.25 0.16
-0.6: 0.42 0.00 0.00 0.00 0.15 0.13 0.21 0.21
-0.4: 0.35 0.00 0.00 0.00 0.11 0.12 0.20 0.15
-0.2: 0.33 0.00 0.00 0.00 0.14 0.09 0.16 0.18
0.0: 0.31 0.00 0.00 0.00 0.13 0.09 0.14 0.17
0.2: 0.16 0.00 0.00 0.00 0.06 0.05 0.10 0.06
0.4: 0.20 0.00 0.00 0.00 0.08 0.06 0.12 0.08
0.6: 0.32 0.00 0.00 0.00 0.18 0.06 0.09 0.23
0.8: 0.41 0.00 0.00 0.00 0.25 0.06 0.10 0.32
1.0: 0.38 0.00 0.00 0.00 0.23 0.06 0.10 0.28
1.2: 0.25 0.00 0.00 0.00 0.17 0.03 0.03 0.22
1.4: 0.50 0.00 0.00 0.00 0.34 0.05 0.01 0.48
1.6: 0.49 0.00 0.00 0.00 0.32 0.06 0.02 0.47
1.8: 0.39 0.00 0.02 0.01 0.20 0.06 0.05 0.34
2.0: 0.31 0.00 0.03 0.01 0.10 0.06 0.08 0.23
2.2: 0.30 0.00 0.03 0.01 0.06 0.06 0.11 0.20
2.4: 0.42 0.00 0.03 0.02 0.10 0.09 0.15 0.28
2.6: 0.50 0.00 0.04 0.03 0.09 0.10 0.19 0.31
2.8: 0.34 0.00 0.03 0.02 0.03 0.07 0.15 0.20
3.0: 0.32 0.00 0.03 0.02 0.01 0.06 0.16 0.16
3.2: 0.30 0.00 0.02 0.02 0.01 0.06 0.16 0.14
3.4: 0.42 0.00 0.03 0.04 0.01 0.08 0.22 0.21
3.6: 0.39 0.00 0.02 0.04 0.01 0.08 0.18 0.21
3.8: 0.35 0.00 0.01 0.04 0.01 0.06 0.16 0.19
4.0: 0.47 0.00 0.01 0.06 0.01 0.08 0.23 0.24
4.2: 0.47 0.00 0.02 0.05 0.00 0.09 0.25 0.22
4.4: 0.52 0.00 0.02 0.05 0.00 0.09 0.28 0.23
4.6: 0.63 0.01 0.01 0.07 0.01 0.10 0.35 0.29
4.8: 0.52 0.01 0.01 0.07 0.01 0.08 0.27 0.25
5.0: 0.39 0.00 0.00 0.06 0.01 0.06 0.20 0.19
5.2: 0.45 0.00 0.00 0.06 0.01 0.06 0.21 0.23
5.4: 0.54 0.00 0.01 0.07 0.01 0.08 0.28 0.26
5.6: 0.50 0.00 0.00 0.05 0.01 0.07 0.27 0.23
5.8: 0.49 0.00 0.00 0.04 0.01 0.06 0.27 0.22

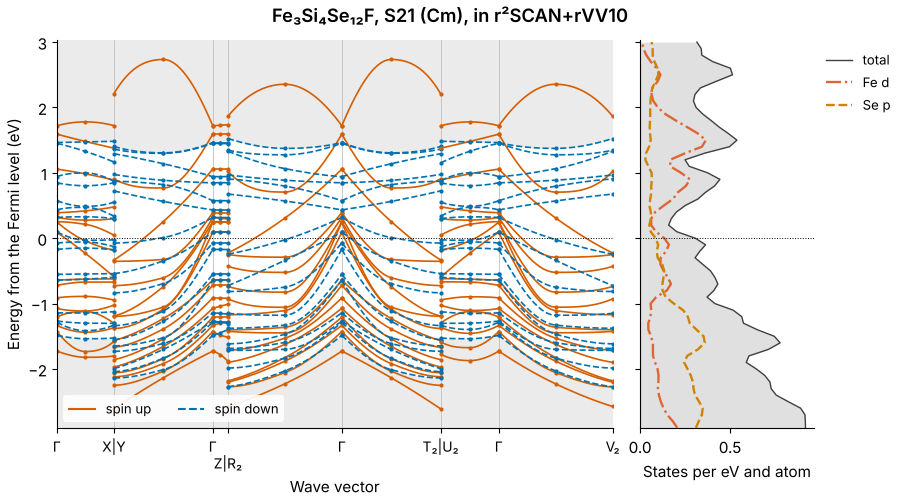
Bands and density of states of S21, in its cell of 20 atoms. It is a metal. Dots are calculated levels and lines join them in order of energy; only 16 bands round the Fermi level were kept for each spin, and any others lie in the grey areas.

S24, an ordered state, has 60 atoms in the cell that was calculated.
Its relaxation, from the learned potential's structure, with the volume in Å³/atom, the pressure in GPa, the largest force in eV/Å and the energy in meV/atom above the last step's:
23.449 +0.51 0.437 +3.08
23.920 -0.31 0.478 +4.63
23.650 +0.88 0.817 +5.34
23.958 -0.17 0.274 +1.75
23.680 -0.02 0.193 +1.19
23.785 +0.07 0.273 +1.34
23.765 +0.07 0.218 +0.75
23.721 +0.16 0.241 +0.90
23.774 +0.03 0.111 +0.15
23.712 +0.09 0.074 +0.11
23.718 +0.09 0.124 +0.15
23.826 +0.04 0.111 +0.25
23.712 +0.07 0.073 +0.11
24.189 -0.60 0.284 +1.42
23.786 -0.01 0.325 +1.50
23.809 -0.02 0.151 +0.17
23.768 +0.16 0.171 +0.49
23.831 -0.04 0.101 +0.11
23.697 +0.07 0.153 +0.23
23.798 +0.06 0.063 +0.06
23.789 +0.02 0.043 0.00
The relaxation didn't finish. Its last structure:
P1; a 6.994, b 9.327, c 22.756, α 99.4, β 93.0, γ 101.9
Fe 0.128 0.177 0.381
Fe 0.190 0.314 0.635
Fe 0.326 0.388 0.486
Fe 0.463 0.511 0.384
Fe 0.501 0.623 0.636
Fe 0.661 0.722 0.486
Fe 0.793 0.842 0.383
Fe 0.842 0.971 0.636
Fe 0.994 0.056 0.486
Si 0.775 0.225 0.032
Si 0.619 0.595 0.245
Si 0.267 0.436 0.929
Si 0.053 0.659 0.710
Si 0.143 0.558 0.045
Si 0.937 0.933 0.241
Si 0.596 0.769 0.928
Si 0.389 0.989 0.708
Si 0.554 0.892 0.087
Si 0.288 0.269 0.244
Si 0.927 0.100 0.925
Si 0.726 0.322 0.709
Se 0.008 0.090 0.022
Se 0.818 0.605 0.406
Se 0.984 0.480 0.768
Se 0.620 0.353 0.249
Se 0.134 0.562 0.617
Se 0.139 0.379 0.319
Se 0.498 0.538 0.872
Se 0.631 0.522 0.546
Se 0.887 0.450 0.094
Se 0.979 0.297 0.464
Se 0.801 0.776 0.702
Se 0.060 0.593 0.950
Se 0.366 0.416 0.024
Se 0.141 0.937 0.405
Se 0.313 0.815 0.768
Se 0.945 0.690 0.241
Se 0.471 0.889 0.616
Se 0.479 0.716 0.319
Se 0.831 0.865 0.870
Se 0.964 0.859 0.547
Se 0.252 0.778 0.111
Se 0.311 0.631 0.465
Se 0.143 0.112 0.701
Se 0.700 0.746 0.022
Se 0.474 0.264 0.407
Se 0.651 0.144 0.767
Se 0.271 0.023 0.245
Se 0.807 0.228 0.617
Se 0.812 0.046 0.324
Se 0.163 0.206 0.870
Se 0.300 0.190 0.546
Se 0.491 0.110 0.067
Se 0.646 0.963 0.464
Se 0.476 0.446 0.708
Se 0.690 0.234 0.935
Se 0.773 0.016 0.168
F 0.191 0.295 0.183
F 0.432 0.865 0.932
F 0.503 0.600 0.183
Fe has 5 Se at 2.39–2.63 Å; Si has 4 Se/F at 1.59–2.32 Å.
By those neighbours, the Fe polyhedra share corners and edges with one another and form chains; the Si polyhedra share corners and edges with one another and form chains. All the bonds between cations and anions together form sheets.

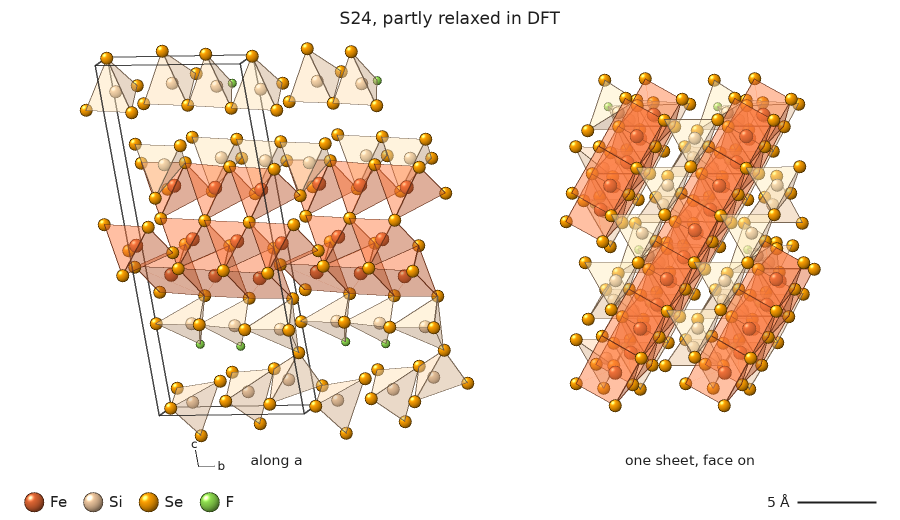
S24, partly relaxed in DFT, seen along a (left) and as one sheet, face on (right), with its conventional cell outlined. Polyhedra are drawn round Fe and Si.

Volume 23.79 Å³/atom. Energy +8.4 meV/atom above DFT's lowest, where the learned potential had +11.6 above its own lowest of these.
On the final k-mesh, 5×4×2, the largest force is 0.089 eV/Å.
It is a metal, with 0.200 states per eV and atom at the Fermi level (0.127 up and 0.074 down), whose weight in the atoms' spheres is 56% Fe d and 40% Se p.
The net moment's size is 30.14 μB for the 60 atoms, with Fe 2.61 to 3.53 and Se -0.05 to 0.13 in the atoms' spheres.
The relaxation and the bands in r²SCAN+rVV10 took 18098 s on 60 CPU cores (AMD EPYC), not counting earlier runs of it.
The density of states per eV and atom, smeared by 0.1 eV, against the energy in eV from the Fermi level. An orbital's share counts only what lies in the atoms' spheres. Energies with no states are left out. Columns: total, F p, Si s, Si p, Fe d, Se p, up, down.
-8.0: 0.20 0.01 0.04 0.01 0.00 0.04 0.12 0.08
-7.8: 0.25 0.01 0.06 0.00 0.00 0.05 0.12 0.13
-7.6: 0.21 0.01 0.05 0.00 0.00 0.04 0.10 0.12
-7.4: 0.14 0.01 0.03 0.01 0.00 0.03 0.06 0.08
-7.2: 0.10 0.01 0.02 0.00 0.00 0.02 0.05 0.05
-7.0: 0.24 0.10 0.01 0.01 0.00 0.03 0.13 0.12
-6.8: 0.45 0.24 0.01 0.02 0.00 0.03 0.23 0.22
-6.6: 0.46 0.25 0.01 0.02 0.00 0.03 0.23 0.23
-6.4: 0.22 0.08 0.01 0.01 0.00 0.03 0.11 0.11
-6.2: 0.16 0.03 0.01 0.01 0.01 0.03 0.09 0.06
-6.0: 0.23 0.01 0.00 0.01 0.03 0.06 0.20 0.03
-5.8: 0.31 0.00 0.00 0.02 0.05 0.08 0.25 0.06
-5.6: 0.51 0.01 0.00 0.03 0.06 0.15 0.28 0.23
-5.4: 0.55 0.01 0.00 0.03 0.08 0.15 0.30 0.25
-5.2: 0.71 0.01 0.00 0.04 0.13 0.19 0.43 0.28
-5.0: 0.84 0.02 0.00 0.04 0.17 0.22 0.51 0.33
-4.8: 0.86 0.01 0.00 0.04 0.23 0.22 0.56 0.30
-4.6: 0.84 0.01 0.00 0.04 0.25 0.21 0.56 0.29
-4.4: 0.90 0.01 0.00 0.04 0.24 0.24 0.57 0.33
-4.2: 0.81 0.01 0.00 0.04 0.21 0.22 0.50 0.31
-4.0: 0.75 0.01 0.00 0.03 0.19 0.21 0.46 0.29
-3.8: 0.75 0.01 0.00 0.03 0.19 0.22 0.44 0.31
-3.6: 0.80 0.01 0.00 0.03 0.22 0.23 0.47 0.33
-3.4: 0.89 0.01 0.00 0.03 0.24 0.26 0.51 0.38
-3.2: 0.94 0.01 0.00 0.03 0.24 0.29 0.52 0.42
-3.0: 0.91 0.01 0.00 0.03 0.20 0.31 0.49 0.42
-2.8: 0.87 0.00 0.00 0.02 0.18 0.31 0.40 0.46
-2.6: 0.75 0.00 0.00 0.02 0.12 0.29 0.33 0.42
-2.4: 0.61 0.00 0.00 0.01 0.07 0.25 0.29 0.32
-2.2: 0.65 0.00 0.00 0.01 0.08 0.27 0.30 0.35
-2.0: 0.65 0.00 0.00 0.01 0.09 0.28 0.31 0.34
-1.8: 0.75 0.00 0.00 0.01 0.08 0.33 0.35 0.40
-1.6: 0.79 0.00 0.00 0.01 0.07 0.37 0.37 0.42
-1.4: 0.68 0.00 0.00 0.00 0.06 0.32 0.34 0.34
-1.2: 0.53 0.00 0.00 0.00 0.06 0.25 0.31 0.23
-1.0: 0.39 0.00 0.00 0.00 0.05 0.18 0.29 0.10
-0.8: 0.36 0.00 0.00 0.00 0.11 0.13 0.24 0.12
-0.6: 0.39 0.00 0.00 0.00 0.18 0.10 0.18 0.21
-0.4: 0.38 0.00 0.00 0.00 0.17 0.10 0.17 0.22
-0.2: 0.27 0.00 0.00 0.00 0.12 0.08 0.14 0.12
0.0: 0.19 0.00 0.00 0.00 0.08 0.06 0.12 0.07
0.2: 0.22 0.00 0.00 0.00 0.09 0.07 0.15 0.07
0.4: 0.25 0.00 0.00 0.00 0.14 0.05 0.09 0.17
0.6: 0.31 0.00 0.00 0.00 0.19 0.05 0.06 0.25
0.8: 0.47 0.00 0.00 0.00 0.29 0.08 0.12 0.35
1.0: 0.38 0.00 0.00 0.00 0.24 0.06 0.08 0.30
1.2: 0.38 0.00 0.00 0.00 0.26 0.04 0.03 0.35
1.4: 0.38 0.00 0.00 0.00 0.25 0.05 0.02 0.36
1.6: 0.40 0.00 0.01 0.00 0.24 0.05 0.03 0.37
1.8: 0.36 0.00 0.02 0.01 0.16 0.06 0.06 0.30
2.0: 0.34 0.00 0.03 0.01 0.11 0.06 0.09 0.26
2.2: 0.39 0.00 0.03 0.01 0.09 0.08 0.13 0.26
2.4: 0.46 0.00 0.04 0.02 0.09 0.10 0.18 0.27
2.6: 0.45 0.00 0.04 0.02 0.07 0.09 0.17 0.28
2.8: 0.39 0.00 0.04 0.02 0.02 0.08 0.18 0.20
3.0: 0.33 0.00 0.03 0.03 0.01 0.07 0.17 0.16
3.2: 0.39 0.00 0.03 0.03 0.01 0.08 0.20 0.18
3.4: 0.42 0.00 0.02 0.04 0.01 0.08 0.21 0.21
3.6: 0.45 0.00 0.02 0.04 0.01 0.08 0.21 0.24
3.8: 0.44 0.00 0.02 0.05 0.01 0.08 0.21 0.23
4.0: 0.45 0.00 0.01 0.05 0.01 0.08 0.22 0.24
4.2: 0.44 0.00 0.01 0.05 0.00 0.07 0.22 0.22
4.4: 0.45 0.00 0.01 0.06 0.00 0.07 0.25 0.21
4.6: 0.48 0.00 0.01 0.06 0.01 0.07 0.27 0.21
4.8: 0.51 0.00 0.01 0.06 0.01 0.08 0.30 0.21
5.0: 0.53 0.00 0.01 0.07 0.01 0.08 0.26 0.26
5.2: 0.51 0.00 0.00 0.06 0.01 0.08 0.24 0.27
5.4: 0.43 0.00 0.00 0.05 0.01 0.06 0.22 0.22
5.6: 0.46 0.00 0.00 0.04 0.01 0.06 0.23 0.23
5.8: 0.44 0.00 0.00 0.04 0.01 0.06 0.22 0.22

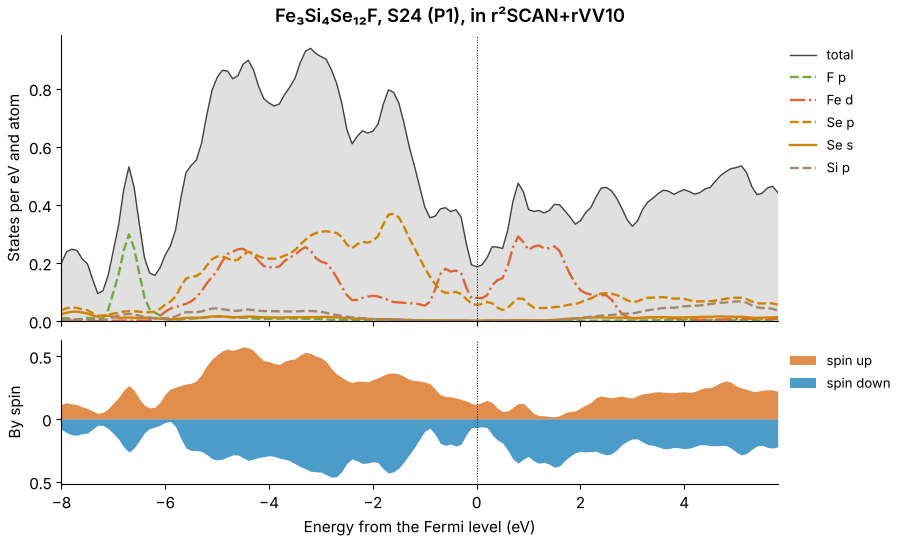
Density of states of S24, smeared by 0.1 eV. It is a metal. No bands along a path were calculated for this cell of 60 atoms.

S28, an ordered state, has 40 atoms in the cell that was calculated.
The relaxation didn't finish. Its last structure:
P1; a 3.554, b 12.851, c 21.926, α 98.3, β 90.4, γ 97.7
Fe 0.191 0.408 0.704
Fe 0.923 0.853 0.830
Fe 0.950 0.923 0.635
Fe 0.007 0.984 0.215
Fe 0.330 0.572 0.343
Fe 0.169 0.320 0.075
Si 0.590 0.201 0.720
Si 0.411 0.821 0.959
Si 0.793 0.618 0.690
Si 0.467 0.961 0.515
Si 0.413 0.791 0.253
Si 0.718 0.412 0.430
Si 0.601 0.180 0.163
Si 0.732 0.457 0.994
Se 0.497 0.001 0.952
Se 0.748 0.520 0.768
Se 0.121 0.260 0.786
Se 0.398 0.820 0.564
Se 0.632 0.291 0.640
Se 0.175 0.318 0.462
Se 0.891 0.794 0.718
Se 0.493 0.999 0.843
Se 0.262 0.558 0.625
Se 0.022 0.072 0.545
Se 0.363 0.728 0.864
Se 0.501 0.021 0.704
Se 0.701 0.580 0.481
Se 0.576 0.123 0.256
Se 0.955 0.874 0.311
Se 0.647 0.281 0.987
Se 0.442 0.856 0.162
Se 0.896 0.785 0.020
Se 0.688 0.356 0.160
Se 0.878 0.687 0.404
Se 0.061 0.103 0.102
Se 0.270 0.531 0.053
Se 0.759 0.423 0.329
Se 0.323 0.615 0.239
F 0.749 0.497 0.928
F 0.454 0.933 0.442
Fe has 5 or 6 Se at 2.42–3.07 Å; Si has 4 Se/F at 1.59–2.35 Å; Se–Se contacts of 2.37–2.39 Å.
By those neighbours, the Fe polyhedra share corners and edges with one another and form chains; the Si polyhedra share corners with one another and form chains. All the bonds between cations and anions together form chains and sheets.
Volume 24.54 Å³/atom. Energy +26.5 meV/atom above DFT's lowest, where the learned potential had +12.2 above its own lowest of these.
On the final k-mesh, 9×3×2, the largest force is 0.118 eV/Å.
It is a metal, with 0.242 states per eV and atom at the Fermi level (0.081 up and 0.161 down), whose weight in the atoms' spheres is 67% Fe d and 30% Se p.
The net moment's size is 23.84 μB for the 40 atoms, with Fe 3.32 to 3.50 and Se 0.00 to 0.15 in the atoms' spheres.
The relaxation and the bands in r²SCAN+rVV10 took 9245 s on 16 CPU cores (AMD EPYC), not counting earlier runs of it.

S3, an ordered state, has 20 atoms in the cell that was calculated.
Its relaxation, from the learned potential's structure, with the volume in Å³/atom, the pressure in GPa, the largest force in eV/Å and the energy in meV/atom above the last step's:
23.516 +0.45 0.481 +2.83
23.516 +0.46 0.480 +2.83
23.989 +0.09 0.450 +2.56
23.828 +0.38 0.381 +2.29
23.841 -0.08 0.289 +1.09
23.756 +0.08 0.070 +0.23
23.861 +0.10 0.080 +0.11
23.836 +0.04 0.042 +0.03
23.814 +0.07 0.029 +0.01
23.827 +0.08 0.009 0.00
Relaxed:
P1; a 3.498, b 6.070, c 22.502, α 89.8, β 85.7, γ 89.9
Fe 0.805 0.099 0.383
Fe 0.683 0.026 0.636
Fe 0.253 0.088 0.486
Si 0.495 0.779 0.039
Si 0.372 0.167 0.246
Si 0.549 0.020 0.926
Si 0.149 0.563 0.708
Se 0.503 0.148 0.021
Se 0.292 0.357 0.409
Se 0.621 0.676 0.767
Se 0.870 0.408 0.250
Se 0.193 0.729 0.616
Se 0.337 0.909 0.319
Se 0.077 0.137 0.868
Se 0.724 0.255 0.547
Se 0.968 0.660 0.097
Se 0.766 0.830 0.462
Se 0.151 0.189 0.703
Se 0.541 0.651 0.944
F 0.404 0.040 0.184
Fe has 5 Se at 2.38–2.55 Å; Si has 4 Se/F at 1.60–2.30 Å.
By those neighbours, the Fe polyhedra share corners and edges with one another and form chains; the Si polyhedra share corners and edges with one another and form chains. All the bonds between cations and anions together form chains and sheets.

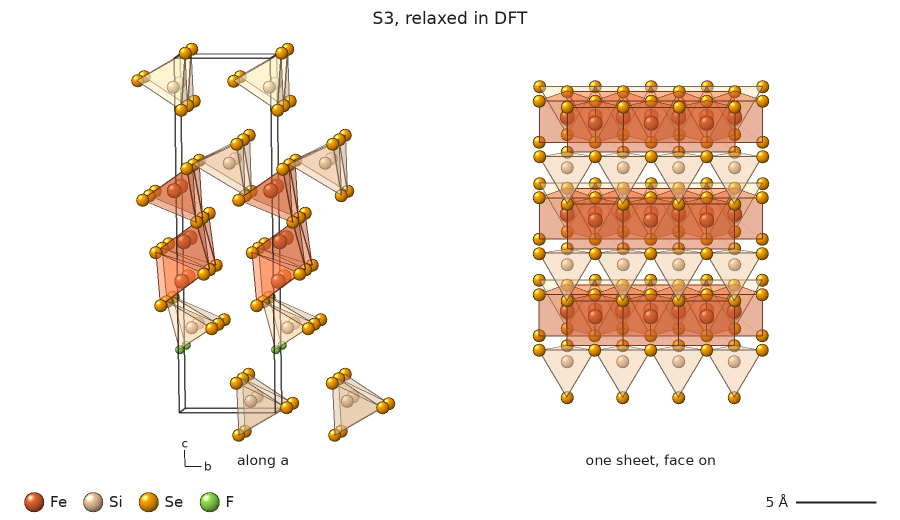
S3, relaxed in DFT, seen along a (left) and as one sheet, face on (right), with its conventional cell outlined. Polyhedra are drawn round Fe and Si.

Volume 23.83 Å³/atom. Energy +1.8 meV/atom above DFT's lowest, where the learned potential had +1.4 above its own lowest of these.
On the final k-mesh, 10×6×2, the largest force is 0.056 eV/Å.
It is a metal, with 0.292 states per eV and atom at the Fermi level (0.160 up and 0.132 down), whose weight in the atoms' spheres is 58% Fe d and 37% Se p.
The net moment's size is 10.01 μB for the 20 atoms, with Fe 2.68 to 3.48 and Se -0.04 to 0.13 in the atoms' spheres.
The relaxation and the bands in r²SCAN+rVV10 took 14224 s on 16 CPU cores (AMD EPYC), not counting earlier runs of it.
The bands nearest the Fermi level, in eV from it, for the up spin:
Γ: -1.63 -1.50 -1.46 -1.22 -0.90 -0.78 -0.64 -0.13 0.07 0.07 0.33 0.38 1.05 1.57 1.69 2.00
X: -1.62 -1.51 -1.50 -1.21 -0.90 -0.78 -0.64 -0.13 0.05 0.07 0.33 0.38 1.05 1.57 1.71 1.99
Y: -1.62 -1.56 -1.34 -1.33 -1.12 -0.83 -0.72 -0.62 -0.19 -0.17 0.06 0.37 0.88 1.41 1.67 1.70
Z: -2.67 -2.32 -2.24 -2.02 -1.95 -1.67 -1.55 -1.52 -1.31 -0.80 -0.70 -0.56 0.18 0.82 2.13 2.27
R: -2.61 -2.37 -2.18 -1.81 -1.71 -1.67 -1.28 -1.13 -0.96 -0.70 -0.67 -0.37 0.49 1.06 1.83 2.22
T: -2.61 -2.37 -2.18 -1.81 -1.71 -1.67 -1.28 -1.13 -0.96 -0.70 -0.67 -0.37 0.49 1.06 1.83 2.22
U: -2.67 -2.32 -2.25 -2.02 -1.95 -1.67 -1.55 -1.52 -1.31 -0.80 -0.70 -0.56 0.18 0.82 2.13 2.27
V: -1.62 -1.56 -1.35 -1.34 -1.11 -0.83 -0.72 -0.62 -0.19 -0.17 0.06 0.37 0.88 1.41 1.67 1.70
0.5 of the way from Γ to X: -1.62 -1.50 -1.48 -1.22 -0.90 -0.78 -0.64 -0.13 0.06 0.07 0.33 0.38 1.05 1.57 1.70 1.99
0.5 of the way from Y to Γ: -1.72 -1.53 -1.43 -1.37 -0.87 -0.82 -0.63 -0.22 -0.16 -0.05 0.22 0.26 0.97 1.49 1.75 1.97
0.5 of the way from Γ to Z: -2.03 -1.98 -1.90 -1.83 -1.66 -1.50 -1.27 -1.21 -1.12 -0.80 -0.60 -0.22 0.05 0.87 2.68 2.82
0.5 of the way from R to Γ: -2.10 -2.06 -1.92 -1.70 -1.60 -1.55 -1.40 -1.36 -1.05 -0.86 -0.48 -0.19 0.11 0.82 2.34 2.83
0.5 of the way from Γ to T: -2.12 -1.99 -1.92 -1.73 -1.60 -1.55 -1.41 -1.35 -1.05 -0.86 -0.48 -0.19 0.11 0.82 2.34 2.82
0.5 of the way from U to Γ: -2.03 -1.98 -1.90 -1.83 -1.66 -1.50 -1.27 -1.21 -1.12 -0.80 -0.60 -0.22 0.05 0.87 2.68 2.82
0.5 of the way from Γ to V: -1.72 -1.55 -1.43 -1.36 -0.87 -0.82 -0.63 -0.22 -0.16 -0.05 0.22 0.26 0.97 1.49 1.75 1.97
The bands nearest the Fermi level, in eV from it, for the down spin:
Γ: -1.52 -1.38 -1.28 -1.25 -1.10 -0.63 -0.37 -0.21 0.07 0.29 0.40 0.51 0.76 0.98 1.21 1.48
X: -1.52 -1.35 -1.28 -1.25 -1.11 -0.63 -0.37 -0.21 0.07 0.29 0.40 0.51 0.77 0.98 1.20 1.48
Y: -1.51 -1.29 -1.27 -1.24 -1.09 -0.62 -0.37 -0.20 -0.17 0.14 0.31 0.51 0.76 0.92 1.17 1.27
Z: -2.30 -2.11 -2.06 -1.79 -1.78 -1.62 -1.55 -0.73 -0.54 -0.08 0.70 0.94 1.02 1.10 1.38 1.42
R: -2.19 -2.04 -1.83 -1.71 -1.67 -1.65 -1.11 -0.77 -0.64 -0.26 0.67 1.01 1.08 1.17 1.44 1.46
T: -2.19 -2.04 -1.84 -1.71 -1.67 -1.65 -1.11 -0.77 -0.64 -0.26 0.67 1.01 1.08 1.17 1.44 1.46
U: -2.30 -2.11 -2.06 -1.79 -1.78 -1.62 -1.55 -0.73 -0.54 -0.08 0.70 0.94 1.02 1.10 1.38 1.42
V: -1.51 -1.29 -1.26 -1.24 -1.09 -0.62 -0.37 -0.20 -0.17 0.14 0.31 0.51 0.76 0.92 1.17 1.26
0.5 of the way from Γ to X: -1.52 -1.36 -1.28 -1.25 -1.10 -0.63 -0.37 -0.21 0.07 0.29 0.40 0.51 0.76 0.98 1.21 1.48
0.5 of the way from Y to Γ: -1.50 -1.47 -1.28 -1.26 -1.03 -0.63 -0.37 -0.22 -0.05 0.29 0.34 0.45 0.75 1.04 1.20 1.39
0.5 of the way from Γ to Z: -1.93 -1.91 -1.77 -1.63 -1.58 -1.49 -1.25 -0.58 -0.37 0.02 0.64 0.85 0.87 1.07 1.21 1.25
0.5 of the way from R to Γ: -2.02 -1.93 -1.74 -1.64 -1.54 -1.49 -1.35 -0.62 -0.36 -0.02 0.66 0.80 0.84 1.07 1.20 1.31
0.5 of the way from Γ to T: -2.04 -1.91 -1.75 -1.64 -1.54 -1.49 -1.35 -0.62 -0.36 -0.02 0.66 0.80 0.84 1.07 1.20 1.32
0.5 of the way from U to Γ: -1.93 -1.91 -1.77 -1.63 -1.58 -1.49 -1.25 -0.58 -0.37 0.02 0.64 0.85 0.87 1.07 1.21 1.25
0.5 of the way from Γ to V: -1.50 -1.47 -1.28 -1.26 -1.03 -0.63 -0.37 -0.22 -0.05 0.29 0.34 0.45 0.75 1.04 1.19 1.38
The density of states per eV and atom, smeared by 0.1 eV, against the energy in eV from the Fermi level. An orbital's share counts only what lies in the atoms' spheres. Energies with no states are left out. Columns: total, F p, Si s, Si p, Fe d, Se p, up, down.
-8.0: 0.18 0.00 0.04 0.00 0.00 0.03 0.09 0.09
-7.8: 0.23 0.00 0.06 0.00 0.00 0.04 0.12 0.10
-7.6: 0.27 0.01 0.06 0.00 0.00 0.05 0.12 0.14
-7.4: 0.26 0.04 0.03 0.01 0.00 0.05 0.12 0.14
-7.2: 0.21 0.04 0.02 0.01 0.00 0.03 0.11 0.10
-7.0: 0.31 0.15 0.01 0.01 0.00 0.03 0.16 0.15
-6.8: 0.38 0.23 0.00 0.02 0.00 0.02 0.19 0.19
-6.6: 0.33 0.19 0.01 0.01 0.00 0.02 0.16 0.17
-6.4: 0.11 0.06 0.00 0.01 0.00 0.01 0.06 0.05
-6.2: 0.18 0.04 0.01 0.01 0.01 0.04 0.10 0.08
-6.0: 0.28 0.02 0.01 0.02 0.02 0.07 0.20 0.08
-5.8: 0.35 0.00 0.00 0.02 0.05 0.10 0.29 0.07
-5.6: 0.48 0.00 0.00 0.03 0.05 0.14 0.26 0.22
-5.4: 0.59 0.01 0.00 0.03 0.07 0.17 0.31 0.29
-5.2: 0.63 0.01 0.00 0.04 0.10 0.18 0.38 0.26
-5.0: 0.78 0.01 0.00 0.04 0.16 0.21 0.47 0.30
-4.8: 0.88 0.01 0.00 0.04 0.23 0.23 0.57 0.31
-4.6: 0.93 0.01 0.00 0.04 0.26 0.24 0.61 0.32
-4.4: 0.87 0.01 0.00 0.04 0.25 0.23 0.57 0.31
-4.2: 0.80 0.01 0.01 0.04 0.18 0.23 0.49 0.31
-4.0: 0.78 0.01 0.00 0.04 0.19 0.23 0.46 0.33
-3.8: 0.78 0.01 0.00 0.03 0.21 0.22 0.46 0.32
-3.6: 0.81 0.01 0.00 0.04 0.21 0.24 0.50 0.32
-3.4: 0.88 0.01 0.00 0.03 0.24 0.26 0.52 0.36
-3.2: 0.94 0.01 0.00 0.04 0.23 0.30 0.52 0.43
-3.0: 0.93 0.01 0.00 0.03 0.22 0.31 0.51 0.42
-2.8: 0.93 0.00 0.00 0.03 0.19 0.33 0.42 0.50
-2.6: 0.81 0.00 0.00 0.02 0.13 0.32 0.37 0.44
-2.4: 0.56 0.00 0.00 0.01 0.07 0.23 0.26 0.30
-2.2: 0.61 0.00 0.00 0.01 0.09 0.25 0.29 0.32
-2.0: 0.60 0.00 0.00 0.01 0.08 0.25 0.27 0.33
-1.8: 0.74 0.00 0.00 0.00 0.08 0.33 0.36 0.39
-1.6: 0.88 0.00 0.00 0.00 0.07 0.42 0.40 0.48
-1.4: 0.58 0.00 0.00 0.00 0.06 0.28 0.30 0.28
-1.2: 0.44 0.00 0.00 0.00 0.06 0.20 0.27 0.17
-1.0: 0.35 0.00 0.00 0.00 0.05 0.16 0.25 0.10
-0.8: 0.29 0.00 0.00 0.00 0.09 0.10 0.22 0.07
-0.6: 0.41 0.00 0.00 0.00 0.18 0.11 0.18 0.23
-0.4: 0.37 0.00 0.00 0.00 0.15 0.11 0.19 0.18
-0.2: 0.31 0.00 0.00 0.00 0.15 0.08 0.14 0.17
0.0: 0.31 0.00 0.00 0.00 0.14 0.09 0.17 0.14
0.2: 0.20 0.00 0.00 0.00 0.08 0.06 0.14 0.06
0.4: 0.14 0.00 0.00 0.00 0.06 0.04 0.07 0.07
0.6: 0.26 0.00 0.00 0.00 0.16 0.04 0.05 0.21
0.8: 0.44 0.00 0.00 0.00 0.28 0.06 0.10 0.34
1.0: 0.43 0.00 0.00 0.00 0.26 0.08 0.12 0.31
1.2: 0.36 0.00 0.00 0.00 0.24 0.04 0.03 0.33
1.4: 0.40 0.00 0.00 0.00 0.27 0.04 0.01 0.39
1.6: 0.44 0.00 0.01 0.00 0.28 0.05 0.02 0.42
1.8: 0.45 0.00 0.02 0.01 0.21 0.06 0.06 0.38
2.0: 0.36 0.00 0.03 0.01 0.10 0.06 0.11 0.25
2.2: 0.35 0.00 0.03 0.01 0.08 0.07 0.11 0.24
2.4: 0.42 0.00 0.03 0.02 0.08 0.09 0.16 0.26
2.6: 0.47 0.00 0.04 0.02 0.08 0.09 0.17 0.30
2.8: 0.41 0.00 0.04 0.03 0.02 0.08 0.21 0.20
3.0: 0.37 0.00 0.03 0.03 0.01 0.07 0.18 0.19
3.2: 0.29 0.00 0.02 0.02 0.01 0.06 0.16 0.14
3.4: 0.42 0.00 0.02 0.04 0.01 0.08 0.20 0.22
3.6: 0.38 0.00 0.02 0.03 0.01 0.07 0.20 0.18
3.8: 0.50 0.01 0.02 0.05 0.01 0.08 0.25 0.24
4.0: 0.59 0.01 0.01 0.06 0.01 0.09 0.27 0.31
4.2: 0.59 0.01 0.01 0.06 0.01 0.10 0.29 0.30
4.4: 0.49 0.00 0.01 0.05 0.00 0.08 0.24 0.25
4.6: 0.44 0.00 0.01 0.06 0.00 0.07 0.25 0.19
4.8: 0.49 0.00 0.00 0.07 0.01 0.07 0.29 0.20
5.0: 0.41 0.00 0.00 0.06 0.01 0.06 0.22 0.19
5.2: 0.43 0.00 0.00 0.05 0.01 0.06 0.20 0.24
5.4: 0.58 0.00 0.01 0.07 0.01 0.08 0.31 0.27
5.6: 0.48 0.00 0.00 0.05 0.01 0.07 0.23 0.25

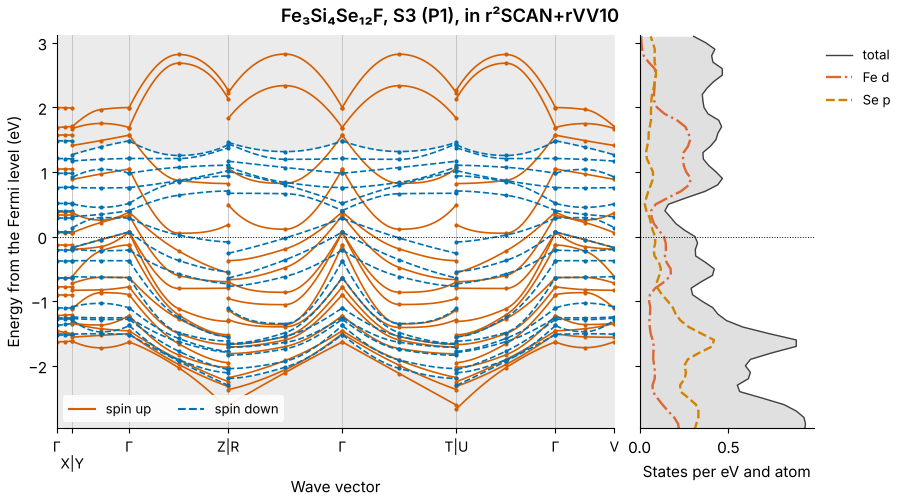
Bands and density of states of S3, in its cell of 20 atoms. It is a metal. Dots are calculated levels and lines join them in order of energy; only 16 bands round the Fermi level were kept for each spin, and any others lie in the grey areas.

S304, an ordered state, has 40 atoms in the cell that was calculated.
Relaxed:
P1; a 5.620, b 11.204, c 15.995, α 84.8, β 81.6, γ 89.5
Fe 0.772 0.197 0.354
Fe 0.269 0.953 0.345
Fe 0.636 0.670 0.667
Fe 0.755 0.715 0.352
Fe 0.268 0.458 0.352
Fe 0.571 0.646 0.835
Si 0.558 0.910 0.827
Si 0.634 0.165 0.665
Si 0.328 0.234 0.186
Si 0.197 0.181 0.516
Si 0.462 0.116 0.979
Si 0.591 0.383 0.822
Si 0.326 0.723 0.186
Si 0.193 0.687 0.519
Se 0.629 0.154 0.095
Se 0.058 0.090 0.253
Se 0.918 0.049 0.592
Se 0.769 0.012 0.911
Se 0.470 0.062 0.441
Se 0.354 0.035 0.741
Se 0.848 0.797 0.753
Se 0.985 0.318 0.441
Se 0.295 0.780 0.904
Se 0.413 0.297 0.590
Se 0.551 0.335 0.267
Se 0.605 0.612 0.111
Se 0.047 0.599 0.266
Se 0.936 0.551 0.594
Se 0.820 0.494 0.892
Se 0.476 0.575 0.441
Se 0.386 0.482 0.037
Se 0.361 0.517 0.750
Se 0.858 0.277 0.737
Se 0.083 0.372 0.129
Se 0.981 0.824 0.440
Se 0.291 0.273 0.907
Se 0.384 0.803 0.597
Se 0.558 0.844 0.250
F 0.226 0.036 0.008
F 0.176 0.811 0.130
Fe has 4 Se at 2.37–2.48 Å; Si has 4 Se/F at 1.59–2.33 Å; Se–Se contacts of 2.36–2.41 Å.
By those neighbours, the Fe polyhedra share corners and edges with one another and form isolated groups and sheets; the Si polyhedra share corners with one another and form isolated groups and chains. All the bonds between cations and anions together form isolated groups and a three-dimensional network.
Volume 24.80 Å³/atom. Energy +30.1 meV/atom above DFT's lowest, where the learned potential had +23.0 above its own lowest of these.
On the final k-mesh, 6×3×2, the largest force is 0.021 eV/Å.
It is a metal, with 0.294 states per eV and atom at the Fermi level (0.127 up and 0.167 down), whose weight in the atoms' spheres is 65% Fe d and 31% Se p.
The net moment's size is 24.62 μB for the 40 atoms, with Fe 3.38 to 3.46 and Se 0.00 to 0.12 in the atoms' spheres.
The relaxation and the bands in r²SCAN+rVV10 took 26185 s on 16 CPU cores (AMD EPYC).

S4, an ordered state, has 20 atoms in the cell that was calculated.
Its relaxation, from the learned potential's structure, with the volume in Å³/atom, the pressure in GPa, the largest force in eV/Å and the energy in meV/atom above the last step's:
23.600 +0.57 0.413 +2.80
24.075 -0.09 0.373 +3.83
23.968 +0.05 0.267 +1.72
24.072 -0.15 0.337 +2.06
24.070 +0.04 0.240 +1.11
23.782 -0.01 0.166 +0.57
23.926 +0.07 0.063 +0.09
23.936 +0.02 0.039 +0.05
23.894 +0.09 0.025 +0.01
23.924 +0.09 0.024 +0.01
23.976 +0.03 0.012 +0.02
23.976 +0.07 0.084 -0.26
23.500 +0.49 0.117 +0.25
23.976 0.00 0.012 +0.02
23.500 +0.42 0.055 +0.56
23.915 +0.02 0.028 0.00
23.898 +0.03 0.009 0.00
Relaxed:
P1; a 3.499, b 6.043, c 22.636, α 93.1, β 90.0, γ 90.0
Fe 0.098 0.962 0.616
Fe 0.098 0.867 0.365
Fe 0.598 0.949 0.512
Si 0.102 0.562 0.962
Si 0.600 0.995 0.759
Si 0.103 0.818 0.076
Si 0.598 0.389 0.292
Se 0.103 0.935 0.982
Se 0.598 0.216 0.594
Se 0.098 0.491 0.234
Se 0.598 0.571 0.384
Se 0.598 0.775 0.674
Se 0.603 0.944 0.134
Se 0.098 0.114 0.453
Se 0.602 0.436 0.904
Se 0.098 0.692 0.534
Se 0.597 0.015 0.297
Se 0.102 0.445 0.056
Se 0.100 0.921 0.819
F 0.600 0.250 0.744
Fe has 5 Se at 2.38–2.55 Å; Si has 4 Se/F at 1.59–2.30 Å.
By those neighbours, the Fe polyhedra share corners and edges with one another and form chains; the Si polyhedra share corners and edges with one another and form chains. All the bonds between cations and anions together form chains and sheets.

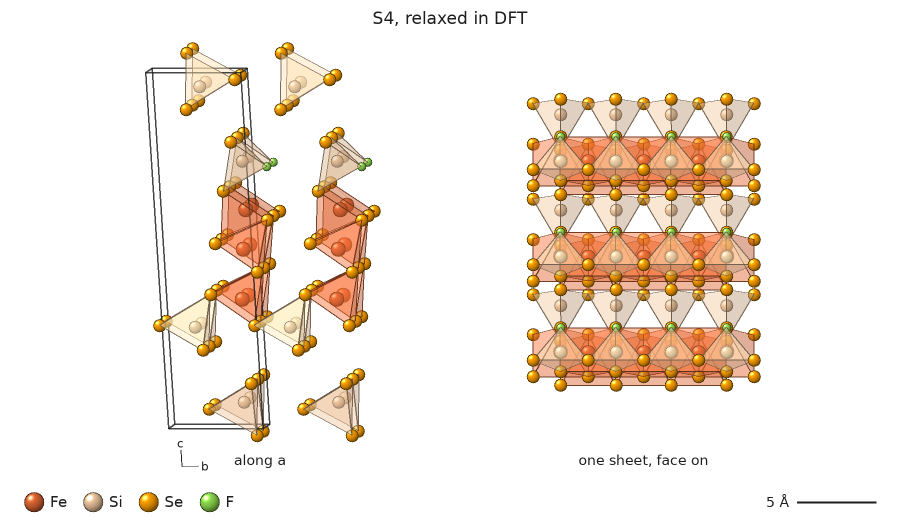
S4, relaxed in DFT, seen along a (left) and as one sheet, face on (right), with its conventional cell outlined. Polyhedra are drawn round Fe and Si.

Volume 23.90 Å³/atom. Energy +2.0 meV/atom above DFT's lowest, where the learned potential had +2.2 above its own lowest of these.
On the final k-mesh, 10×6×2, the largest force is 0.079 eV/Å.
It is a metal, with 0.266 states per eV and atom at the Fermi level (0.152 up and 0.114 down), whose weight in the atoms' spheres is 58% Fe d and 38% Se p.
The net moment's size is 9.84 μB for the 20 atoms, with Fe 2.73 to 3.47 and Se -0.04 to 0.12 in the atoms' spheres.
The relaxation and the bands in r²SCAN+rVV10 took 3018 s on 16 CPU cores (AMD EPYC), not counting earlier runs of it.
The bands nearest the Fermi level, in eV from it, for the up spin:
Γ: -1.64 -1.58 -1.54 -1.22 -0.94 -0.89 -0.72 -0.21 0.02 0.07 0.27 0.39 1.10 1.52 1.61 2.00
X: -2.70 -2.32 -2.08 -2.06 -1.96 -1.87 -1.81 -1.65 -1.32 -0.80 -0.79 -0.56 0.38 0.77 2.13 2.20
Y: -1.66 -1.64 -1.45 -1.17 -0.94 -0.88 -0.72 -0.21 0.02 0.05 0.27 0.39 1.10 1.52 1.62 1.98
Z: -1.70 -1.55 -1.47 -1.31 -1.18 -0.84 -0.74 -0.68 -0.26 -0.23 0.05 0.35 0.97 1.35 1.62 1.64
R_2: -2.60 -2.33 -2.09 -1.90 -1.83 -1.75 -1.57 -1.28 -1.02 -0.75 -0.73 -0.35 0.50 0.99 1.77 2.15
T_2: -1.70 -1.55 -1.47 -1.31 -1.17 -0.84 -0.74 -0.68 -0.26 -0.23 0.05 0.35 0.97 1.35 1.61 1.62
U_2: -2.62 -2.32 -2.09 -1.90 -1.82 -1.76 -1.56 -1.28 -1.01 -0.76 -0.73 -0.35 0.50 0.99 1.77 2.17
V_2: -2.69 -2.33 -2.08 -2.06 -1.95 -1.88 -1.81 -1.65 -1.32 -0.80 -0.79 -0.56 0.38 0.77 2.12 2.20
0.5 of the way from Γ to X: -2.15 -2.01 -1.97 -1.87 -1.70 -1.59 -1.35 -1.27 -1.15 -0.80 -0.62 -0.05 0.04 0.83 2.62 2.74
0.5 of the way from Y to Γ: -1.64 -1.64 -1.48 -1.19 -0.94 -0.89 -0.72 -0.21 0.02 0.06 0.27 0.39 1.10 1.52 1.61 1.99
0.5 of the way from Γ to Z: -1.81 -1.60 -1.56 -1.35 -0.89 -0.88 -0.71 -0.30 -0.21 -0.11 0.22 0.25 1.04 1.43 1.67 1.94
0.5 of the way from R_2 to Γ: -2.24 -2.05 -1.97 -1.90 -1.63 -1.60 -1.47 -1.37 -1.15 -0.86 -0.51 -0.09 0.10 0.76 2.26 2.82
0.5 of the way from Γ to T_2: -1.78 -1.62 -1.56 -1.34 -0.89 -0.88 -0.71 -0.30 -0.21 -0.11 0.22 0.25 1.04 1.43 1.67 1.92
0.5 of the way from U_2 to Γ: -2.22 -2.07 -1.95 -1.90 -1.65 -1.58 -1.46 -1.38 -1.15 -0.86 -0.52 -0.09 0.10 0.76 2.25 2.82
0.5 of the way from Γ to V_2: -2.14 -2.02 -1.97 -1.90 -1.70 -1.59 -1.33 -1.27 -1.15 -0.80 -0.62 -0.05 0.04 0.83 2.63 2.75
The bands nearest the Fermi level, in eV from it, for the down spin:
Γ: -1.59 -1.52 -1.36 -1.29 -1.08 -0.72 -0.46 -0.32 0.02 0.32 0.39 0.42 0.66 0.94 1.16 1.34
X: -2.31 -2.14 -2.09 -1.89 -1.81 -1.79 -1.63 -0.79 -0.63 -0.12 0.73 0.91 0.94 1.04 1.26 1.34
Y: -1.52 -1.48 -1.38 -1.29 -1.11 -0.72 -0.46 -0.32 0.02 0.32 0.39 0.42 0.66 0.95 1.15 1.34
Z: -1.55 -1.49 -1.29 -1.29 -1.08 -0.68 -0.46 -0.31 -0.25 0.01 0.33 0.50 0.71 0.96 1.13 1.23
R_2: -2.23 -2.02 -1.89 -1.82 -1.70 -1.70 -1.25 -0.84 -0.71 -0.29 0.67 0.98 1.00 1.03 1.28 1.35
T_2: -1.55 -1.49 -1.30 -1.29 -1.08 -0.68 -0.46 -0.31 -0.25 0.01 0.33 0.50 0.71 0.97 1.12 1.22
U_2: -2.24 -2.01 -1.89 -1.82 -1.72 -1.68 -1.26 -0.84 -0.71 -0.30 0.67 0.98 1.00 1.03 1.29 1.35
V_2: -2.31 -2.14 -2.10 -1.86 -1.82 -1.80 -1.63 -0.79 -0.63 -0.12 0.73 0.91 0.94 1.04 1.26 1.34
0.5 of the way from Γ to X: -2.08 -1.97 -1.88 -1.68 -1.57 -1.52 -1.29 -0.65 -0.44 0.00 0.64 0.74 0.85 1.08 1.09 1.20
0.5 of the way from Y to Γ: -1.53 -1.52 -1.37 -1.29 -1.09 -0.72 -0.46 -0.32 0.02 0.32 0.39 0.42 0.66 0.94 1.16 1.34
0.5 of the way from Γ to Z: -1.55 -1.51 -1.46 -1.29 -1.08 -0.71 -0.46 -0.32 -0.11 0.19 0.36 0.44 0.70 1.01 1.12 1.33
0.5 of the way from R_2 to Γ: -2.19 -1.97 -1.86 -1.66 -1.61 -1.50 -1.37 -0.69 -0.44 -0.05 0.65 0.70 0.81 0.98 1.18 1.23
0.5 of the way from Γ to T_2: -1.55 -1.51 -1.49 -1.29 -1.08 -0.71 -0.46 -0.32 -0.11 0.19 0.36 0.44 0.70 1.01 1.13 1.33
0.5 of the way from U_2 to Γ: -2.14 -1.99 -1.86 -1.67 -1.60 -1.51 -1.38 -0.68 -0.44 -0.05 0.65 0.70 0.81 0.98 1.18 1.23
0.5 of the way from Γ to V_2: -2.08 -1.96 -1.89 -1.67 -1.58 -1.52 -1.29 -0.65 -0.44 0.00 0.64 0.74 0.85 1.08 1.09 1.20
The density of states per eV and atom, smeared by 0.1 eV, against the energy in eV from the Fermi level. An orbital's share counts only what lies in the atoms' spheres. Energies with no states are left out. Columns: total, F p, Si s, Si p, Fe d, Se p, up, down.
-8.0: 0.20 0.00 0.05 0.00 0.00 0.04 0.10 0.10
-7.8: 0.24 0.00 0.06 0.00 0.00 0.04 0.13 0.11
-7.6: 0.30 0.03 0.05 0.01 0.00 0.05 0.14 0.16
-7.4: 0.24 0.04 0.03 0.01 0.00 0.04 0.11 0.13
-7.2: 0.29 0.09 0.02 0.01 0.00 0.04 0.15 0.14
-7.0: 0.37 0.20 0.01 0.02 0.00 0.02 0.19 0.18
-6.8: 0.39 0.23 0.01 0.02 0.00 0.02 0.19 0.20
-6.6: 0.21 0.12 0.00 0.01 0.00 0.02 0.11 0.10
-6.4: 0.18 0.05 0.01 0.01 0.00 0.03 0.09 0.09
-6.2: 0.09 0.01 0.00 0.01 0.00 0.02 0.04 0.05
-6.0: 0.24 0.00 0.00 0.01 0.02 0.07 0.20 0.04
-5.8: 0.37 0.00 0.00 0.02 0.04 0.10 0.29 0.08
-5.6: 0.51 0.01 0.00 0.03 0.05 0.15 0.27 0.24
-5.4: 0.62 0.01 0.00 0.04 0.07 0.18 0.33 0.29
-5.2: 0.68 0.01 0.00 0.04 0.10 0.19 0.41 0.27
-5.0: 0.75 0.01 0.00 0.04 0.16 0.21 0.47 0.28
-4.8: 0.88 0.01 0.00 0.04 0.23 0.23 0.56 0.32
-4.6: 0.90 0.01 0.00 0.04 0.26 0.23 0.60 0.31
-4.4: 0.92 0.01 0.00 0.04 0.26 0.24 0.59 0.33
-4.2: 0.77 0.01 0.00 0.03 0.18 0.22 0.47 0.29
-4.0: 0.76 0.01 0.00 0.04 0.19 0.22 0.45 0.31
-3.8: 0.83 0.01 0.00 0.04 0.22 0.24 0.48 0.35
-3.6: 0.88 0.01 0.00 0.04 0.22 0.27 0.51 0.38
-3.4: 0.95 0.01 0.00 0.04 0.25 0.29 0.54 0.40
-3.2: 0.91 0.01 0.00 0.03 0.23 0.29 0.51 0.40
-3.0: 0.89 0.00 0.00 0.03 0.21 0.30 0.44 0.45
-2.8: 0.89 0.00 0.00 0.03 0.18 0.32 0.43 0.46
-2.6: 0.76 0.00 0.00 0.01 0.12 0.29 0.36 0.40
-2.4: 0.59 0.00 0.00 0.01 0.08 0.24 0.28 0.31
-2.2: 0.62 0.00 0.00 0.01 0.09 0.26 0.28 0.34
-2.0: 0.69 0.00 0.00 0.01 0.10 0.29 0.34 0.34
-1.8: 0.79 0.00 0.00 0.00 0.08 0.36 0.38 0.41
-1.6: 0.81 0.00 0.00 0.00 0.07 0.38 0.39 0.42
-1.4: 0.49 0.00 0.00 0.00 0.04 0.24 0.24 0.25
-1.2: 0.42 0.00 0.00 0.00 0.06 0.19 0.27 0.14
-1.0: 0.30 0.00 0.00 0.00 0.05 0.13 0.23 0.08
-0.8: 0.33 0.00 0.00 0.00 0.12 0.10 0.20 0.13
-0.6: 0.40 0.00 0.00 0.00 0.18 0.10 0.17 0.23
-0.4: 0.34 0.00 0.00 0.00 0.15 0.10 0.17 0.17
-0.2: 0.26 0.00 0.00 0.00 0.11 0.07 0.13 0.13
0.0: 0.29 0.00 0.00 0.00 0.13 0.08 0.16 0.13
0.2: 0.20 0.00 0.00 0.00 0.08 0.06 0.15 0.05
0.4: 0.16 0.00 0.00 0.00 0.07 0.04 0.08 0.08
0.6: 0.33 0.00 0.00 0.00 0.21 0.04 0.06 0.26
0.8: 0.49 0.00 0.00 0.00 0.31 0.07 0.12 0.37
1.0: 0.41 0.00 0.00 0.00 0.25 0.07 0.11 0.30
1.2: 0.41 0.00 0.00 0.00 0.28 0.04 0.02 0.39
1.4: 0.39 0.00 0.00 0.00 0.25 0.05 0.02 0.37
1.6: 0.39 0.00 0.01 0.01 0.22 0.05 0.03 0.35
1.8: 0.43 0.00 0.02 0.01 0.20 0.07 0.07 0.36
2.0: 0.39 0.00 0.03 0.01 0.11 0.07 0.11 0.28
2.2: 0.39 0.00 0.03 0.02 0.09 0.08 0.12 0.27
2.4: 0.46 0.00 0.04 0.02 0.08 0.09 0.18 0.28
2.6: 0.39 0.00 0.04 0.02 0.04 0.08 0.17 0.22
2.8: 0.39 0.00 0.04 0.02 0.02 0.08 0.20 0.18
3.0: 0.37 0.00 0.03 0.03 0.01 0.07 0.18 0.19
3.2: 0.32 0.00 0.02 0.03 0.01 0.06 0.17 0.15
3.4: 0.42 0.00 0.02 0.04 0.01 0.08 0.20 0.22
3.6: 0.41 0.00 0.02 0.04 0.01 0.08 0.21 0.20
3.8: 0.49 0.01 0.01 0.05 0.01 0.08 0.24 0.25
4.0: 0.52 0.00 0.01 0.06 0.01 0.09 0.29 0.24
4.2: 0.54 0.01 0.01 0.06 0.01 0.09 0.26 0.29
4.4: 0.51 0.00 0.01 0.06 0.01 0.09 0.23 0.28
4.6: 0.41 0.00 0.01 0.06 0.00 0.06 0.25 0.16
4.8: 0.50 0.00 0.01 0.07 0.01 0.07 0.31 0.19
5.0: 0.46 0.00 0.00 0.07 0.01 0.07 0.22 0.24
5.2: 0.51 0.00 0.00 0.06 0.01 0.07 0.23 0.28
5.4: 0.56 0.00 0.00 0.06 0.01 0.08 0.28 0.27
5.6: 0.46 0.00 0.00 0.05 0.01 0.06 0.24 0.22

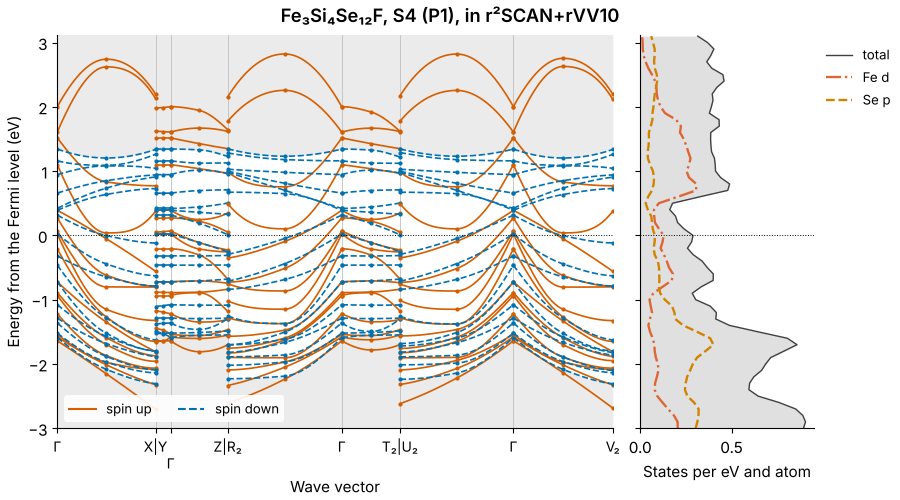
Bands and density of states of S4, in its cell of 20 atoms. It is a metal. Dots are calculated levels and lines join them in order of energy; only 16 bands round the Fermi level were kept for each spin, and any others lie in the grey areas.

S40, an ordered state, has 40 atoms in the cell that was calculated.
Its relaxation, from the learned potential's structure, with the volume in Å³/atom, the pressure in GPa, the largest force in eV/Å and the energy in meV/atom above the last step's:
24.052 +1.08 0.699 +5.58
24.535 +0.68 0.654 +4.99
24.528 +0.17 0.233 +1.64
24.483 0.00 0.202 +1.47
24.405 +0.09 0.102 +0.84
24.509 -0.02 0.164 +0.97
24.487 +0.06 0.136 +0.64
24.495 +0.01 0.117 +0.49
24.449 +0.04 0.092 +0.20
24.474 +0.06 0.092 +0.14
24.466 +0.08 0.041 +0.05
24.466 +0.06 0.038 +0.04
24.958 -0.19 0.108 +0.58
24.440 -0.02 0.049 +0.03
24.403 +0.06 0.029 0.00
Relaxed:
P1; a 6.969, b 12.259, c 12.924, α 63.6, β 82.3, γ 81.9
Fe 0.663 0.316 0.872
Fe 0.994 0.154 0.679
Fe 0.706 0.348 0.663
Fe 0.162 0.315 0.874
Fe 0.507 0.155 0.680
Fe 0.205 0.360 0.661
Si 0.971 0.690 0.260
Si 0.347 0.360 0.088
Si 0.906 0.909 0.305
Si 0.832 0.861 0.706
Si 0.471 0.690 0.259
Si 0.848 0.360 0.088
Si 0.405 0.909 0.304
Si 0.300 0.864 0.705
Se 0.951 0.893 0.134
Se 0.412 0.458 0.736
Se 0.105 0.773 0.644
Se 0.583 0.492 0.012
Se 0.860 0.806 0.899
Se 0.401 0.209 0.031
Se 0.622 0.014 0.334
Se 0.988 0.364 0.527
Se 0.755 0.581 0.237
Se 0.719 0.131 0.829
Se 0.794 0.064 0.588
Se 0.925 0.705 0.431
Se 0.453 0.893 0.132
Se 0.911 0.458 0.736
Se 0.593 0.753 0.702
Se 0.084 0.492 0.010
Se 0.202 0.809 0.898
Se 0.898 0.209 0.032
Se 0.123 0.020 0.325
Se 0.485 0.364 0.527
Se 0.254 0.581 0.236
Se 0.219 0.138 0.821
Se 0.298 0.067 0.588
Se 0.425 0.706 0.430
F 0.829 0.304 0.226
F 0.325 0.304 0.226
Fe has 5 Se at 2.42–2.61 Å; Si has 4 Se/F at 1.59–2.30 Å; Se–Se contacts of 2.39 Å.
By those neighbours, the Fe polyhedra share corners, edges and faces with one another and form chains; the Si polyhedra share corners and edges with one another and form chains. All the bonds between cations and anions together form chains.

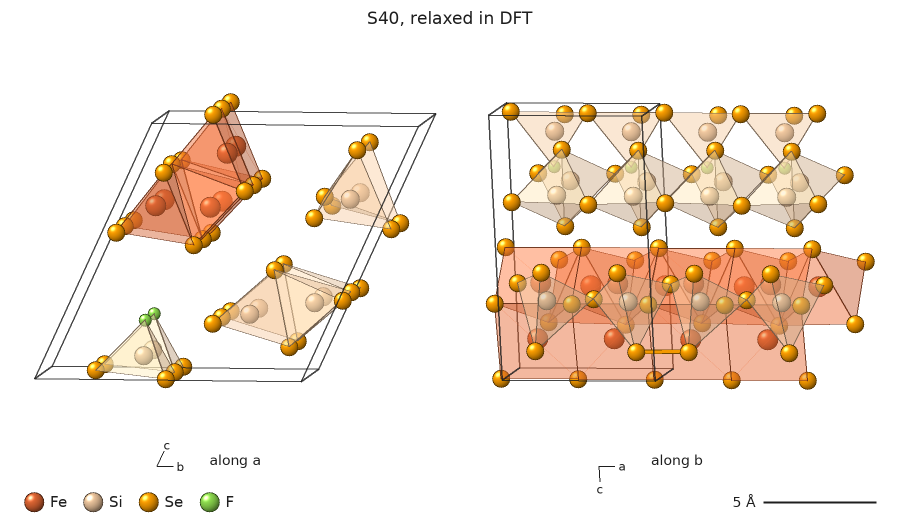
S40, relaxed in DFT, seen along a (left) and along b (right), with its conventional cell outlined. Polyhedra are drawn round Fe and Si.

Volume 24.40 Å³/atom. Energy +15.9 meV/atom above DFT's lowest, where the learned potential had +13.3 above its own lowest of these.
On the final k-mesh, 5×3×3, the largest force is 0.071 eV/Å.
It is a metal, with 0.211 states per eV and atom at the Fermi level (0.143 up and 0.068 down), whose weight in the atoms' spheres is 51% Se p and 45% Fe d.
The net moment's size is 22.34 μB for the 40 atoms, with Fe 2.94 to 3.49 and Se 0.00 to 0.18 in the atoms' spheres.
The relaxation and the bands in r²SCAN+rVV10 took 11758 s on 16 CPU cores (AMD EPYC), not counting earlier runs of it.
The density of states per eV and atom, smeared by 0.1 eV, against the energy in eV from the Fermi level. An orbital's share counts only what lies in the atoms' spheres. Energies with no states are left out. Columns: total, F p, Si s, Si p, Fe d, Se p, up, down.
-8.0: 0.12 0.00 0.03 0.00 0.00 0.02 0.06 0.06
-7.8: 0.17 0.00 0.04 0.00 0.00 0.03 0.10 0.08
-7.6: 0.25 0.01 0.06 0.00 0.00 0.05 0.12 0.13
-7.4: 0.28 0.04 0.04 0.01 0.00 0.05 0.14 0.14
-7.2: 0.27 0.04 0.04 0.01 0.00 0.05 0.13 0.14
-7.0: 0.27 0.12 0.01 0.01 0.00 0.03 0.14 0.13
-6.8: 0.38 0.22 0.00 0.02 0.00 0.02 0.20 0.18
-6.6: 0.36 0.21 0.01 0.02 0.00 0.02 0.18 0.19
-6.4: 0.18 0.09 0.00 0.01 0.01 0.02 0.10 0.07
-6.2: 0.20 0.04 0.01 0.01 0.01 0.04 0.13 0.07
-6.0: 0.17 0.02 0.00 0.01 0.02 0.04 0.09 0.08
-5.8: 0.33 0.00 0.00 0.02 0.04 0.09 0.21 0.12
-5.6: 0.48 0.00 0.00 0.03 0.07 0.13 0.32 0.16
-5.4: 0.61 0.01 0.00 0.03 0.12 0.16 0.42 0.18
-5.2: 0.66 0.01 0.00 0.03 0.16 0.16 0.46 0.20
-5.0: 0.84 0.01 0.00 0.04 0.20 0.21 0.50 0.35
-4.8: 0.89 0.01 0.00 0.04 0.23 0.22 0.55 0.34
-4.6: 0.92 0.01 0.00 0.05 0.25 0.23 0.60 0.33
-4.4: 0.86 0.01 0.00 0.04 0.26 0.21 0.56 0.29
-4.2: 0.74 0.01 0.01 0.03 0.22 0.19 0.47 0.28
-4.0: 0.79 0.01 0.00 0.03 0.24 0.20 0.49 0.30
-3.8: 0.90 0.01 0.00 0.04 0.26 0.24 0.54 0.36
-3.6: 0.95 0.01 0.00 0.04 0.28 0.27 0.59 0.36
-3.4: 0.86 0.01 0.00 0.04 0.21 0.26 0.51 0.35
-3.2: 0.87 0.01 0.00 0.04 0.18 0.29 0.47 0.40
-3.0: 0.89 0.01 0.00 0.04 0.15 0.32 0.42 0.46
-2.8: 0.79 0.00 0.00 0.03 0.12 0.30 0.36 0.43
-2.6: 0.67 0.00 0.00 0.02 0.08 0.27 0.31 0.36
-2.4: 0.70 0.00 0.00 0.01 0.08 0.29 0.32 0.38
-2.2: 0.62 0.00 0.00 0.01 0.08 0.26 0.30 0.32
-2.0: 0.64 0.00 0.00 0.01 0.08 0.27 0.29 0.35
-1.8: 0.74 0.00 0.00 0.01 0.08 0.33 0.34 0.40
-1.6: 0.64 0.00 0.00 0.00 0.05 0.30 0.31 0.33
-1.4: 0.60 0.00 0.00 0.00 0.05 0.29 0.31 0.29
-1.2: 0.53 0.00 0.00 0.00 0.09 0.23 0.29 0.23
-1.0: 0.39 0.00 0.00 0.00 0.10 0.15 0.20 0.19
-0.8: 0.33 0.00 0.00 0.00 0.09 0.12 0.14 0.19
-0.6: 0.42 0.00 0.00 0.00 0.14 0.15 0.22 0.20
-0.4: 0.41 0.00 0.00 0.00 0.12 0.15 0.25 0.15
-0.2: 0.38 0.00 0.00 0.00 0.13 0.14 0.28 0.10
0.0: 0.18 0.00 0.00 0.00 0.05 0.07 0.12 0.06
0.2: 0.16 0.00 0.00 0.00 0.06 0.05 0.10 0.06
0.4: 0.27 0.00 0.00 0.00 0.16 0.05 0.08 0.19
0.6: 0.29 0.00 0.00 0.00 0.19 0.03 0.05 0.24
0.8: 0.35 0.00 0.00 0.00 0.24 0.03 0.04 0.31
1.0: 0.32 0.00 0.00 0.00 0.21 0.03 0.02 0.30
1.2: 0.41 0.00 0.00 0.00 0.26 0.05 0.05 0.35
1.4: 0.36 0.00 0.00 0.00 0.23 0.04 0.03 0.33
1.6: 0.36 0.00 0.00 0.00 0.22 0.05 0.03 0.33
1.8: 0.39 0.00 0.01 0.00 0.21 0.06 0.04 0.35
2.0: 0.48 0.00 0.02 0.01 0.20 0.08 0.08 0.40
2.2: 0.41 0.00 0.03 0.01 0.13 0.08 0.11 0.30
2.4: 0.47 0.00 0.05 0.02 0.10 0.10 0.17 0.30
2.6: 0.39 0.00 0.04 0.02 0.05 0.08 0.16 0.23
2.8: 0.38 0.00 0.04 0.03 0.02 0.08 0.21 0.17
3.0: 0.44 0.00 0.04 0.03 0.01 0.09 0.22 0.22
3.2: 0.36 0.00 0.03 0.03 0.01 0.07 0.17 0.20
3.4: 0.34 0.00 0.02 0.02 0.01 0.07 0.19 0.14
3.6: 0.46 0.00 0.03 0.04 0.01 0.08 0.25 0.20
3.8: 0.50 0.01 0.02 0.04 0.01 0.09 0.24 0.26
4.0: 0.47 0.00 0.01 0.04 0.01 0.08 0.22 0.25
4.2: 0.53 0.00 0.01 0.06 0.01 0.09 0.29 0.24
4.4: 0.55 0.00 0.01 0.06 0.01 0.09 0.27 0.28
4.6: 0.44 0.00 0.01 0.05 0.01 0.07 0.24 0.20
4.8: 0.52 0.00 0.00 0.06 0.01 0.07 0.30 0.22
5.0: 0.60 0.00 0.00 0.07 0.01 0.09 0.30 0.30
5.2: 0.50 0.00 0.00 0.06 0.01 0.08 0.25 0.26
5.4: 0.44 0.00 0.00 0.05 0.01 0.07 0.22 0.21

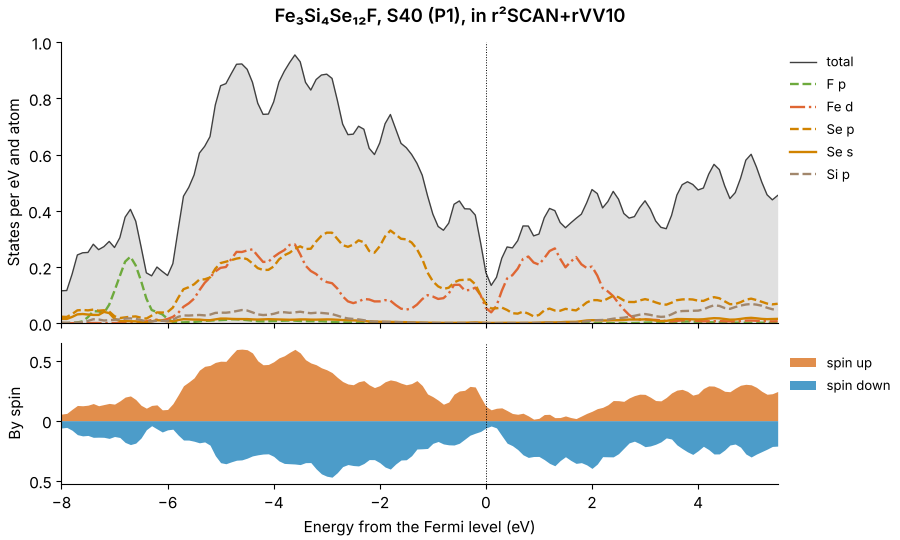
Density of states of S40, smeared by 0.1 eV. It is a metal. No bands along a path were calculated for this cell of 40 atoms.

S76, an ordered state, has 40 atoms in the cell that was calculated.
Its relaxation, from the learned potential's structure, with the volume in Å³/atom, the pressure in GPa, the largest force in eV/Å and the energy in meV/atom above the last step's:
24.175 +0.72 0.608 +4.56
24.661 +0.40 0.552 +3.75
24.511 +0.31 0.369 +1.37
24.484 +0.02 0.265 +0.64
24.484 +0.03 0.267 +0.64
24.976 -0.29 0.283 +1.13
24.540 +0.14 0.217 +0.74
24.484 +0.02 0.267 +0.64
24.976 -0.28 0.283 +1.14
24.537 +0.14 0.214 +0.72
24.527 0.00 0.161 +0.36
24.431 +0.10 0.126 +0.22
24.522 +0.07 0.055 +0.08
24.488 0.00 0.049 +0.02
24.490 +0.06 0.024 0.00
Relaxed:
P1; a 3.508, b 12.354, c 22.931, α 80.5, β 88.1, γ 89.3
Fe 0.821 0.877 0.877
Fe 0.239 0.281 0.132
Fe 0.734 0.317 0.990
Fe 0.250 0.374 0.887
Fe 0.759 0.763 0.114
Fe 0.297 0.843 0.971
Si 0.968 0.709 0.544
Si 0.350 0.924 0.740
Si 0.251 0.136 0.429
Si 0.709 0.347 0.227
Si 0.241 0.209 0.544
Si 0.775 0.424 0.749
Si 0.015 0.635 0.430
Si 0.729 0.853 0.226
Se 0.250 0.036 0.522
Se 0.323 0.736 0.892
Se 0.194 0.389 0.284
Se 0.857 0.807 0.736
Se 0.730 0.435 0.131
Se 0.330 0.008 0.821
Se 0.763 0.100 0.371
Se 0.226 0.201 0.043
Se 0.453 0.746 0.602
Se 0.230 0.454 0.976
Se 0.721 0.175 0.203
Se 0.252 0.309 0.451
Se 0.985 0.536 0.523
Se 0.753 0.238 0.901
Se 0.214 0.898 0.282
Se 0.281 0.310 0.740
Se 0.742 0.947 0.132
Se 0.755 0.500 0.833
Se 0.531 0.598 0.372
Se 0.274 0.696 0.057
Se 0.728 0.246 0.602
Se 0.792 0.973 0.968
Se 0.747 0.674 0.214
Se 0.988 0.808 0.451
F 0.352 0.016 0.682
F 0.786 0.524 0.695
Fe has 4 or 5 Se at 2.36–2.61 Å; Si has 4 Se/F at 1.60–2.30 Å.
By those neighbours, the Fe polyhedra share corners and edges with one another and form chains; the Si polyhedra share corners and edges with one another and form chains. All the bonds between cations and anions together form chains.

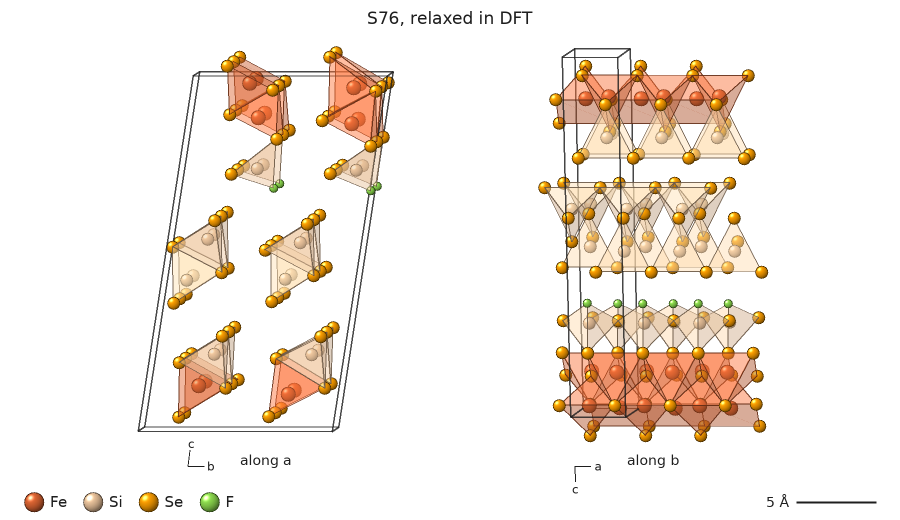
S76, relaxed in DFT, seen along a (left) and along b (right), with its conventional cell outlined. Polyhedra are drawn round Fe and Si.

Volume 24.49 Å³/atom. Energy +16.9 meV/atom above DFT's lowest, where the learned potential had +15.1 above its own lowest of these.
On the final k-mesh, 10×3×2, the largest force is 0.070 eV/Å.
It is a metal, with 0.248 states per eV and atom at the Fermi level (0.142 up and 0.106 down), whose weight in the atoms' spheres is 52% Fe d and 45% Se p.
The net moment's size is 22.25 μB for the 40 atoms, with Fe 2.75 to 3.59 and Se -0.06 to 0.17 in the atoms' spheres.
The relaxation and the bands in r²SCAN+rVV10 took 15293 s on 60 CPU cores (AMD EPYC), not counting earlier runs of it.
The density of states per eV and atom, smeared by 0.1 eV, against the energy in eV from the Fermi level. An orbital's share counts only what lies in the atoms' spheres. Energies with no states are left out. Columns: total, F p, Si s, Si p, Fe d, Se p, up, down.
-8.0: 0.13 0.00 0.03 0.00 0.00 0.02 0.06 0.06
-7.8: 0.16 0.00 0.04 0.00 0.00 0.03 0.08 0.07
-7.6: 0.26 0.01 0.06 0.00 0.00 0.05 0.14 0.11
-7.4: 0.32 0.04 0.05 0.01 0.00 0.05 0.15 0.17
-7.2: 0.26 0.04 0.03 0.01 0.00 0.04 0.13 0.12
-7.0: 0.35 0.12 0.03 0.01 0.00 0.04 0.17 0.19
-6.8: 0.38 0.22 0.01 0.02 0.00 0.02 0.19 0.19
-6.6: 0.35 0.21 0.01 0.02 0.00 0.02 0.17 0.18
-6.4: 0.15 0.08 0.00 0.01 0.00 0.01 0.07 0.07
-6.2: 0.15 0.03 0.01 0.01 0.01 0.03 0.09 0.05
-6.0: 0.21 0.02 0.01 0.01 0.02 0.04 0.13 0.08
-5.8: 0.31 0.01 0.00 0.02 0.05 0.08 0.22 0.09
-5.6: 0.43 0.00 0.00 0.02 0.09 0.10 0.32 0.11
-5.4: 0.46 0.00 0.00 0.02 0.11 0.11 0.33 0.13
-5.2: 0.79 0.01 0.00 0.04 0.21 0.19 0.53 0.26
-5.0: 0.90 0.01 0.00 0.04 0.24 0.21 0.58 0.32
-4.8: 0.91 0.01 0.00 0.03 0.30 0.21 0.62 0.29
-4.6: 0.98 0.01 0.00 0.04 0.27 0.24 0.61 0.37
-4.4: 0.86 0.01 0.00 0.04 0.23 0.22 0.54 0.32
-4.2: 0.71 0.01 0.00 0.03 0.17 0.20 0.44 0.27
-4.0: 0.79 0.01 0.00 0.04 0.20 0.22 0.46 0.33
-3.8: 0.84 0.01 0.00 0.04 0.23 0.23 0.51 0.33
-3.6: 0.83 0.01 0.00 0.04 0.19 0.25 0.48 0.35
-3.4: 0.95 0.01 0.00 0.04 0.21 0.30 0.52 0.43
-3.2: 0.89 0.01 0.00 0.04 0.18 0.30 0.46 0.43
-3.0: 0.84 0.01 0.00 0.03 0.16 0.30 0.42 0.42
-2.8: 0.82 0.00 0.00 0.03 0.13 0.31 0.38 0.44
-2.6: 0.71 0.00 0.00 0.02 0.10 0.28 0.28 0.43
-2.4: 0.65 0.00 0.00 0.01 0.09 0.26 0.27 0.38
-2.2: 0.60 0.00 0.00 0.01 0.08 0.25 0.26 0.34
-2.0: 0.66 0.00 0.00 0.01 0.08 0.28 0.30 0.36
-1.8: 0.74 0.00 0.00 0.01 0.08 0.33 0.33 0.41
-1.6: 0.79 0.00 0.00 0.00 0.07 0.37 0.39 0.41
-1.4: 0.68 0.00 0.00 0.00 0.06 0.32 0.37 0.31
-1.2: 0.50 0.00 0.00 0.00 0.05 0.24 0.32 0.18
-1.0: 0.46 0.00 0.00 0.00 0.06 0.22 0.33 0.13
-0.8: 0.40 0.00 0.00 0.00 0.13 0.13 0.24 0.16
-0.6: 0.37 0.00 0.00 0.00 0.14 0.11 0.17 0.20
-0.4: 0.34 0.00 0.00 0.00 0.11 0.12 0.19 0.15
-0.2: 0.28 0.00 0.00 0.00 0.09 0.10 0.18 0.10
0.0: 0.24 0.00 0.00 0.00 0.09 0.08 0.13 0.11
0.2: 0.26 0.00 0.00 0.00 0.11 0.07 0.14 0.12
0.4: 0.32 0.00 0.00 0.00 0.18 0.06 0.09 0.24
0.6: 0.36 0.00 0.00 0.00 0.21 0.06 0.08 0.27
0.8: 0.33 0.00 0.00 0.00 0.22 0.04 0.04 0.29
1.0: 0.36 0.00 0.00 0.00 0.23 0.05 0.06 0.31
1.2: 0.40 0.00 0.00 0.00 0.28 0.04 0.01 0.39
1.4: 0.38 0.00 0.00 0.00 0.26 0.04 0.01 0.37
1.6: 0.38 0.00 0.00 0.00 0.24 0.04 0.01 0.37
1.8: 0.34 0.00 0.01 0.01 0.18 0.05 0.04 0.31
2.0: 0.33 0.00 0.03 0.01 0.10 0.06 0.09 0.24
2.2: 0.34 0.00 0.03 0.01 0.09 0.07 0.09 0.25
2.4: 0.40 0.00 0.04 0.01 0.09 0.08 0.14 0.26
2.6: 0.48 0.00 0.05 0.02 0.06 0.10 0.20 0.28
2.8: 0.39 0.00 0.04 0.03 0.01 0.08 0.20 0.19
3.0: 0.31 0.00 0.03 0.02 0.01 0.07 0.15 0.16
3.2: 0.26 0.00 0.02 0.02 0.01 0.06 0.14 0.12
3.4: 0.37 0.00 0.02 0.04 0.01 0.07 0.20 0.18
3.6: 0.39 0.00 0.02 0.04 0.01 0.07 0.22 0.17
3.8: 0.48 0.01 0.02 0.04 0.01 0.08 0.25 0.23
4.0: 0.56 0.01 0.02 0.06 0.01 0.09 0.26 0.30
4.2: 0.57 0.01 0.01 0.06 0.01 0.10 0.27 0.30
4.4: 0.57 0.00 0.01 0.06 0.01 0.10 0.29 0.28
4.6: 0.48 0.00 0.01 0.06 0.01 0.08 0.27 0.21
4.8: 0.47 0.00 0.00 0.07 0.01 0.07 0.25 0.21
5.0: 0.52 0.00 0.00 0.07 0.01 0.08 0.27 0.26
5.2: 0.48 0.00 0.00 0.06 0.01 0.07 0.27 0.21
5.4: 0.57 0.00 0.01 0.07 0.01 0.08 0.31 0.25
5.6: 0.53 0.00 0.00 0.05 0.01 0.08 0.27 0.26
5.8: 0.40 0.00 0.00 0.03 0.01 0.05 0.19 0.21
6.0: 0.31 0.00 0.00 0.02 0.01 0.04 0.12 0.19
6.2: 0.28 0.00 0.00 0.01 0.01 0.03 0.12 0.16
6.4: 0.23 0.00 0.00 0.01 0.01 0.02 0.09 0.14

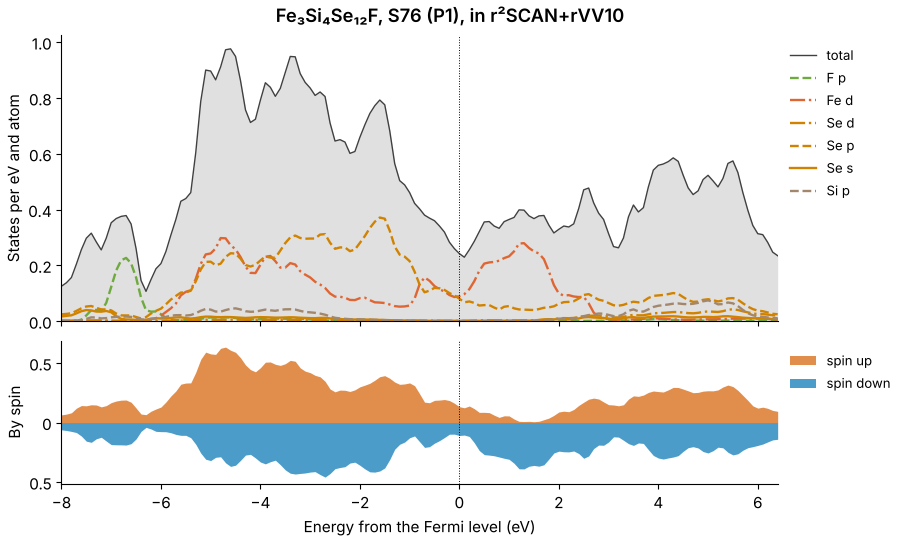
Density of states of S76, smeared by 0.1 eV. It is a metal. No bands along a path were calculated for this cell of 40 atoms.
